# The electronic structure of Ba5VSe4N2, state by state

The nominal charges in Ba5VSe4N2 are Ba +2, V +4, Se -2 and N -3. A search with a learned interatomic potential found its low states, of which a few were chosen to stand for the rest. The states were relaxed in DFT (VASP 6.6.1, r²SCAN+rVV10, PAW, a cutoff of 600 eV, no spin-orbit coupling and no U), keeping their symmetry. They were picked by the potential's energies, as the lowest states of the close polymorphs and of some unlike ones, so some low states are left out. The relaxations used a coarser k-mesh than the final energies and bands. Spins started parallel, so other magnetic orders weren't tried here. A structure is given by its space group, its conventional cell in Å and degrees, and one atom of each site, with its Wyckoff position and fractional coordinates. Wave vectors and meshes refer to the primitive cell that was calculated, which isn't always the one printed. An atom's neighbours are those within 1.2 times the distance of its nearest, with each distance scaled by the two atoms' covalent radii, and any within the sum of those radii.

S1, an ordered state, has 24 atoms in the cell that was calculated.
Its relaxation, from the learned potential's structure, with the volume in Å³/atom, the pressure in GPa, the largest force in eV/Å and the energy in meV/atom above the last step's:
29.228 +0.85 0.352 +25.52
29.817 -0.08 0.351 +24.34
29.696 +0.05 0.070 +21.79
29.699 +0.01 0.025 +21.68
29.699 -0.24 0.103 +1.29
29.108 +0.65 0.109 +2.55
29.622 +0.01 0.028 0.00
Relaxed:
P21; a 6.657, b 6.418, c 16.663, α 90.0, β 93.1, γ 90.0
Ba 2a 0.714 0.478 0.305
Ba 2a 0.753 0.978 0.493
Ba 2a 0.345 0.476 0.906
Ba 2a 0.774 0.479 0.712
Ba 2a 0.829 0.994 0.875
V 2a 0.136 0.981 0.027
Se 2a 0.271 0.478 0.709
Se 2a 0.363 0.976 0.904
Se 2a 0.745 0.478 0.502
Se 2a 0.785 0.979 0.686
N 2a 0.251 0.964 0.122
N 2a 0.994 0.735 0.998
Ba has 6 Se/N at 2.76–3.62 Å (uncounted ones from 3.31); V has 4 Se/N at 1.73–2.60 Å.
By those neighbours, the Ba polyhedra share corners and edges with one another and form a three-dimensional network; the V polyhedra share corners with one another and form chains. All the bonds between cations and anions together form a three-dimensional network.

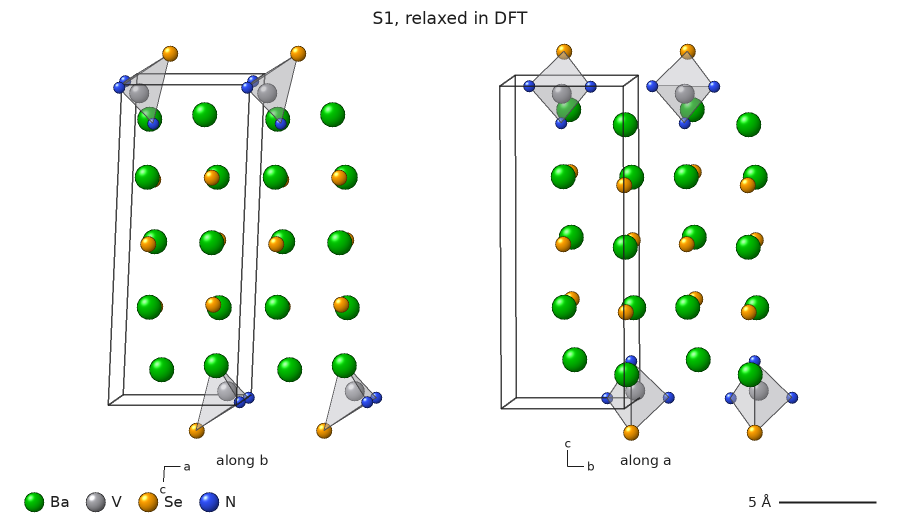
S1, relaxed in DFT, seen along b (left) and along a (right), with its conventional cell outlined. Polyhedra are drawn round V, and the bonds of Ba are left out.

Volume 29.62 Å³/atom. Energy 0.0 meV/atom above DFT's lowest, where the learned potential had 0.0 above its own lowest of these.
On the final k-mesh, 4×4×2, the largest force is 0.029 eV/Å.
The gap is 0.36 eV, and the smallest direct one 0.51 eV.
The valence top lies at C_2 in the up spin, and is 86% V d, 4% N p and 4% Se p, 2-fold degenerate or nearly so. Its inverse masses along x, y and z, as a mean over those bands, are 0.05, 0.91 and 0.05 per electron mass.
The conduction bottom lies at Γ in the up spin, and is 45% Ba d, 33% V d, 7% N p, 7% Se d and 3% Se p. Its inverse masses along x, y and z are 1.50, 0.20 and 0.40 per electron mass.
The net moment's size is 2.00 μB for the 24 atoms, with N -0.13 to -0.09 and V 0.87 in the atoms' spheres.
The relaxation and the bands in r²SCAN+rVV10 took 11174 s on 16 CPU cores (AMD EPYC).
The bands nearest the valence top, in eV from it, for the up spin:
Γ: -2.08 -2.03 -2.03 -1.91 -1.87 -1.79 -0.22 -0.14 0.36 0.42 0.65 0.69 0.92 1.01 1.33 1.42
Z: -2.49 -2.49 -2.32 -2.32 -1.80 -1.80 -0.04 -0.04 1.04 1.04 1.49 1.49 1.68 1.68 2.07 2.07
D: -2.53 -2.53 -2.32 -2.32 -1.80 -1.80 -0.03 -0.03 1.03 1.03 1.43 1.43 1.78 1.78 2.04 2.04
B: -2.08 -2.04 -2.02 -1.89 -1.85 -1.81 -0.20 -0.17 0.38 0.46 0.60 0.70 0.73 1.17 1.40 1.67
A: -2.32 -2.14 -2.14 -2.04 -1.84 -1.51 -0.36 -0.36 0.80 1.09 1.17 1.58 1.63 1.67 1.94 1.97
E: -2.72 -2.72 -2.65 -2.65 -1.92 -1.92 0.00 0.00 1.49 1.49 1.75 1.75 2.25 2.25 2.52 2.52
C_2: -2.69 -2.69 -2.63 -2.63 -1.92 -1.92 0.00 0.00 1.49 1.49 1.74 1.74 2.21 2.21 2.69 2.69
Y_2: -2.30 -2.23 -2.07 -2.04 -1.83 -1.51 -0.37 -0.36 0.82 1.09 1.19 1.56 1.60 1.76 1.96 2.02
0.1 of the way from Γ to Z: -2.12 -2.05 -2.03 -1.94 -1.86 -1.81 -0.21 -0.15 0.36 0.46 0.66 0.72 0.94 1.01 1.35 1.43
0.2 of the way from Γ to Z: -2.20 -2.12 -2.05 -2.04 -1.85 -1.84 -0.18 -0.15 0.38 0.55 0.70 0.80 1.00 1.04 1.39 1.46
0.3 of the way from Γ to Z: -2.28 -2.23 -2.20 -2.08 -1.86 -1.82 -0.15 -0.14 0.42 0.69 0.77 0.91 1.09 1.10 1.43 1.52
0.4 of the way from Γ to Z: -2.35 -2.33 -2.33 -2.12 -1.87 -1.79 -0.15 -0.10 0.48 0.86 0.86 1.05 1.17 1.25 1.46 1.57
0.5 of the way from Γ to Z: -2.43 -2.36 -2.35 -2.16 -1.87 -1.78 -0.14 -0.06 0.56 0.96 1.07 1.21 1.28 1.44 1.50 1.64
0.6 of the way from Γ to Z: -2.48 -2.39 -2.35 -2.20 -1.86 -1.77 -0.13 -0.03 0.64 1.06 1.30 1.39 1.40 1.58 1.63 1.72
0.7 of the way from Γ to Z: -2.50 -2.42 -2.35 -2.23 -1.85 -1.77 -0.11 -0.02 0.74 1.13 1.45 1.54 1.54 1.61 1.73 1.79
0.8 of the way from Γ to Z: -2.50 -2.45 -2.34 -2.27 -1.84 -1.78 -0.09 -0.01 0.84 1.16 1.49 1.50 1.64 1.68 1.87 1.91
0.9 of the way from Γ to Z: -2.50 -2.48 -2.33 -2.29 -1.82 -1.79 -0.06 -0.02 0.94 1.13 1.48 1.50 1.67 1.69 2.01 2.02
0.1 of the way from Z to D: -2.49 -2.49 -2.32 -2.32 -1.80 -1.80 -0.04 -0.04 1.04 1.04 1.48 1.48 1.68 1.68 2.07 2.07
0.2 of the way from Z to D: -2.50 -2.50 -2.32 -2.32 -1.80 -1.80 -0.04 -0.04 1.04 1.04 1.48 1.48 1.69 1.69 2.06 2.06
0.3 of the way from Z to D: -2.50 -2.50 -2.32 -2.32 -1.80 -1.80 -0.04 -0.04 1.04 1.04 1.47 1.47 1.70 1.70 2.06 2.06
0.4 of the way from Z to D: -2.50 -2.50 -2.32 -2.32 -1.80 -1.80 -0.04 -0.04 1.04 1.04 1.46 1.46 1.71 1.71 2.05 2.05
0.5 of the way from Z to D: -2.51 -2.51 -2.32 -2.32 -1.80 -1.80 -0.04 -0.04 1.04 1.04 1.46 1.46 1.73 1.73 2.05 2.05
0.6 of the way from Z to D: -2.52 -2.52 -2.32 -2.32 -1.80 -1.80 -0.04 -0.04 1.04 1.04 1.45 1.45 1.74 1.74 2.05 2.05
0.7 of the way from Z to D: -2.52 -2.52 -2.32 -2.32 -1.80 -1.80 -0.04 -0.04 1.04 1.04 1.44 1.44 1.76 1.76 2.04 2.04
0.8 of the way from Z to D: -2.53 -2.53 -2.32 -2.32 -1.80 -1.80 -0.03 -0.03 1.03 1.03 1.43 1.43 1.77 1.77 2.04 2.04
0.9 of the way from Z to D: -2.53 -2.53 -2.32 -2.32 -1.80 -1.80 -0.03 -0.03 1.03 1.03 1.43 1.43 1.77 1.77 2.04 2.04
0.1 of the way from D to B: -2.53 -2.52 -2.33 -2.29 -1.82 -1.78 -0.05 -0.02 0.94 1.11 1.35 1.52 1.75 1.78 2.00 2.04
0.2 of the way from D to B: -2.52 -2.51 -2.34 -2.27 -1.84 -1.77 -0.08 -0.01 0.84 1.12 1.34 1.60 1.64 1.75 1.89 1.95
0.3 of the way from D to B: -2.50 -2.49 -2.35 -2.23 -1.85 -1.76 -0.10 -0.02 0.75 1.05 1.39 1.43 1.61 1.67 1.79 1.80
0.4 of the way from D to B: -2.47 -2.47 -2.35 -2.20 -1.86 -1.76 -0.12 -0.03 0.67 0.97 1.21 1.37 1.39 1.66 1.68 1.72
0.5 of the way from D to B: -2.45 -2.42 -2.34 -2.16 -1.87 -1.76 -0.14 -0.06 0.59 0.89 1.02 1.12 1.25 1.54 1.68 1.70
0.6 of the way from D to B: -2.37 -2.35 -2.34 -2.12 -1.87 -1.77 -0.15 -0.09 0.51 0.80 0.89 0.90 1.08 1.41 1.63 1.71
0.7 of the way from D to B: -2.32 -2.23 -2.20 -2.08 -1.86 -1.79 -0.17 -0.13 0.45 0.71 0.72 0.80 0.94 1.31 1.54 1.72
0.8 of the way from D to B: -2.20 -2.12 -2.05 -2.04 -1.84 -1.82 -0.17 -0.17 0.41 0.58 0.65 0.74 0.82 1.23 1.47 1.72
0.9 of the way from D to B: -2.12 -2.05 -2.03 -1.93 -1.84 -1.82 -0.19 -0.17 0.38 0.49 0.61 0.71 0.75 1.18 1.42 1.68
0.1 of the way from B to Γ: -2.08 -2.04 -2.02 -1.89 -1.85 -1.81 -0.20 -0.17 0.38 0.46 0.61 0.70 0.73 1.17 1.39 1.63
0.2 of the way from B to Γ: -2.08 -2.04 -2.03 -1.89 -1.85 -1.80 -0.21 -0.17 0.38 0.45 0.61 0.70 0.73 1.19 1.37 1.58
0.3 of the way from B to Γ: -2.08 -2.03 -2.03 -1.89 -1.85 -1.80 -0.21 -0.17 0.38 0.45 0.61 0.70 0.74 1.20 1.34 1.52
0.4 of the way from B to Γ: -2.08 -2.03 -2.03 -1.90 -1.85 -1.80 -0.21 -0.17 0.37 0.44 0.62 0.69 0.76 1.21 1.31 1.48
0.5 of the way from B to Γ: -2.08 -2.03 -2.03 -1.90 -1.86 -1.80 -0.21 -0.16 0.37 0.44 0.63 0.69 0.79 1.20 1.29 1.44
0.6 of the way from B to Γ: -2.08 -2.03 -2.03 -1.90 -1.86 -1.80 -0.21 -0.15 0.37 0.43 0.64 0.69 0.81 1.16 1.31 1.41
0.7 of the way from B to Γ: -2.08 -2.03 -2.03 -1.90 -1.87 -1.80 -0.22 -0.15 0.37 0.43 0.64 0.69 0.84 1.12 1.33 1.39
0.8 of the way from B to Γ: -2.08 -2.03 -2.03 -1.90 -1.87 -1.79 -0.22 -0.15 0.37 0.42 0.65 0.69 0.88 1.07 1.34 1.39
0.9 of the way from B to Γ: -2.08 -2.03 -2.03 -1.91 -1.87 -1.79 -0.22 -0.15 0.36 0.42 0.65 0.69 0.91 1.03 1.33 1.41
0.1 of the way from Γ to A: -2.09 -2.06 -2.02 -1.91 -1.87 -1.80 -0.22 -0.15 0.38 0.45 0.66 0.69 0.94 1.01 1.35 1.42
0.2 of the way from Γ to A: -2.15 -2.10 -2.00 -1.92 -1.87 -1.81 -0.23 -0.16 0.44 0.52 0.68 0.72 0.97 1.03 1.40 1.44
0.3 of the way from Γ to A: -2.28 -2.11 -1.98 -1.93 -1.86 -1.82 -0.24 -0.17 0.53 0.63 0.71 0.77 1.05 1.06 1.45 1.51
0.4 of the way from Γ to A: -2.34 -2.12 -1.99 -1.92 -1.86 -1.82 -0.26 -0.20 0.60 0.75 0.80 0.86 1.11 1.16 1.49 1.58
0.5 of the way from Γ to A: -2.35 -2.13 -2.02 -1.93 -1.85 -1.77 -0.28 -0.23 0.64 0.82 0.95 1.02 1.18 1.31 1.54 1.60
0.6 of the way from Γ to A: -2.35 -2.14 -2.05 -1.96 -1.84 -1.70 -0.30 -0.26 0.68 0.88 1.14 1.20 1.30 1.48 1.55 1.60
0.7 of the way from Γ to A: -2.34 -2.14 -2.08 -1.99 -1.84 -1.62 -0.33 -0.29 0.72 0.94 1.28 1.33 1.46 1.52 1.64 1.73
0.8 of the way from Γ to A: -2.33 -2.15 -2.11 -2.02 -1.84 -1.56 -0.34 -0.33 0.76 0.99 1.28 1.47 1.50 1.71 1.72 1.91
0.9 of the way from Γ to A: -2.32 -2.14 -2.13 -2.04 -1.84 -1.52 -0.35 -0.35 0.79 1.05 1.22 1.55 1.58 1.72 1.83 2.05
0.1 of the way from A to E: -2.34 -2.17 -2.16 -2.07 -1.84 -1.52 -0.35 -0.34 0.82 1.11 1.18 1.57 1.66 1.68 1.94 1.98
0.2 of the way from A to E: -2.42 -2.25 -2.22 -2.14 -1.84 -1.57 -0.33 -0.31 0.87 1.18 1.22 1.56 1.70 1.70 1.94 1.99
0.3 of the way from A to E: -2.49 -2.36 -2.33 -2.24 -1.85 -1.64 -0.30 -0.26 0.95 1.28 1.29 1.55 1.73 1.77 1.94 2.01
0.4 of the way from A to E: -2.52 -2.49 -2.46 -2.33 -1.86 -1.71 -0.25 -0.20 1.05 1.37 1.41 1.55 1.77 1.84 1.95 2.06
0.5 of the way from A to E: -2.61 -2.56 -2.55 -2.42 -1.87 -1.78 -0.20 -0.14 1.18 1.44 1.55 1.57 1.83 1.93 1.96 2.12
0.6 of the way from A to E: -2.66 -2.63 -2.59 -2.49 -1.89 -1.83 -0.14 -0.09 1.30 1.48 1.63 1.65 1.93 2.00 2.03 2.21
0.7 of the way from A to E: -2.69 -2.67 -2.63 -2.55 -1.90 -1.88 -0.09 -0.05 1.40 1.49 1.68 1.70 2.01 2.16 2.16 2.29
0.8 of the way from A to E: -2.73 -2.67 -2.66 -2.59 -1.91 -1.90 -0.05 -0.02 1.47 1.49 1.72 1.73 2.08 2.29 2.35 2.36
0.9 of the way from A to E: -2.74 -2.70 -2.66 -2.62 -1.92 -1.92 -0.02 0.00 1.49 1.49 1.74 1.74 2.17 2.30 2.45 2.50
0.1 of the way from E to Z: -2.71 -2.71 -2.64 -2.64 -1.92 -1.92 0.00 0.00 1.49 1.49 1.74 1.74 2.22 2.22 2.47 2.47
0.2 of the way from E to Z: -2.69 -2.69 -2.63 -2.63 -1.92 -1.92 0.00 0.00 1.47 1.47 1.72 1.72 2.16 2.16 2.35 2.35
0.3 of the way from E to Z: -2.68 -2.68 -2.61 -2.61 -1.91 -1.91 -0.01 -0.01 1.44 1.44 1.69 1.69 2.09 2.09 2.20 2.20
0.4 of the way from E to Z: -2.67 -2.67 -2.59 -2.59 -1.90 -1.90 -0.01 -0.01 1.39 1.39 1.64 1.64 1.99 1.99 2.11 2.11
0.5 of the way from E to Z: -2.66 -2.66 -2.56 -2.56 -1.89 -1.89 -0.01 -0.01 1.32 1.32 1.60 1.60 1.87 1.87 2.07 2.07
0.6 of the way from E to Z: -2.60 -2.60 -2.52 -2.52 -1.87 -1.87 -0.02 -0.02 1.23 1.23 1.56 1.56 1.78 1.78 2.06 2.06
0.7 of the way from E to Z: -2.53 -2.53 -2.48 -2.48 -1.84 -1.84 -0.02 -0.02 1.16 1.16 1.53 1.53 1.72 1.72 2.06 2.06
0.8 of the way from E to Z: -2.50 -2.50 -2.40 -2.40 -1.82 -1.82 -0.03 -0.03 1.09 1.09 1.51 1.51 1.69 1.69 2.06 2.06
0.9 of the way from E to Z: -2.49 -2.49 -2.34 -2.34 -1.81 -1.81 -0.04 -0.04 1.06 1.06 1.49 1.49 1.68 1.68 2.07 2.07
0.1 of the way from Z to C_2: -2.49 -2.49 -2.34 -2.34 -1.81 -1.81 -0.04 -0.04 1.06 1.06 1.49 1.49 1.68 1.68 2.07 2.07
0.2 of the way from Z to C_2: -2.50 -2.50 -2.40 -2.40 -1.82 -1.82 -0.03 -0.03 1.09 1.09 1.51 1.51 1.70 1.70 2.09 2.09
0.3 of the way from Z to C_2: -2.52 -2.52 -2.47 -2.47 -1.85 -1.85 -0.02 -0.02 1.15 1.15 1.54 1.54 1.73 1.73 2.12 2.12
0.4 of the way from Z to C_2: -2.60 -2.60 -2.52 -2.52 -1.87 -1.87 -0.02 -0.02 1.23 1.23 1.58 1.58 1.77 1.77 2.16 2.16
0.5 of the way from Z to C_2: -2.67 -2.67 -2.54 -2.54 -1.89 -1.89 -0.01 -0.01 1.30 1.30 1.62 1.62 1.83 1.83 2.22 2.22
0.6 of the way from Z to C_2: -2.68 -2.68 -2.57 -2.57 -1.90 -1.90 -0.01 -0.01 1.38 1.38 1.67 1.67 1.91 1.91 2.30 2.30
0.7 of the way from Z to C_2: -2.68 -2.68 -2.59 -2.59 -1.91 -1.91 0.00 0.00 1.43 1.43 1.70 1.70 2.01 2.01 2.41 2.41
0.8 of the way from Z to C_2: -2.68 -2.68 -2.61 -2.61 -1.92 -1.92 0.00 0.00 1.47 1.47 1.73 1.73 2.10 2.10 2.54 2.54
0.9 of the way from Z to C_2: -2.69 -2.69 -2.62 -2.62 -1.92 -1.92 0.00 0.00 1.49 1.49 1.74 1.74 2.18 2.18 2.65 2.65
0.1 of the way from C_2 to Y_2: -2.69 -2.69 -2.62 -2.61 -1.92 -1.92 -0.02 0.00 1.49 1.49 1.73 1.74 2.15 2.24 2.58 2.64
0.2 of the way from C_2 to Y_2: -2.69 -2.69 -2.59 -2.58 -1.91 -1.90 -0.05 -0.01 1.46 1.48 1.72 1.73 2.07 2.21 2.39 2.53
0.3 of the way from C_2 to Y_2: -2.69 -2.67 -2.55 -2.54 -1.90 -1.88 -0.09 -0.05 1.40 1.48 1.69 1.71 2.00 2.12 2.19 2.38
0.4 of the way from C_2 to Y_2: -2.67 -2.63 -2.52 -2.49 -1.88 -1.83 -0.14 -0.09 1.30 1.46 1.64 1.68 1.95 1.99 2.03 2.25
0.5 of the way from C_2 to Y_2: -2.60 -2.56 -2.48 -2.41 -1.87 -1.78 -0.20 -0.15 1.19 1.42 1.53 1.64 1.86 1.91 1.95 2.15
0.6 of the way from C_2 to Y_2: -2.48 -2.46 -2.45 -2.32 -1.86 -1.72 -0.25 -0.21 1.07 1.36 1.39 1.61 1.76 1.86 1.94 2.09
0.7 of the way from C_2 to Y_2: -2.42 -2.39 -2.32 -2.22 -1.84 -1.64 -0.30 -0.27 0.97 1.26 1.29 1.58 1.69 1.82 1.94 2.05
0.8 of the way from C_2 to Y_2: -2.38 -2.31 -2.19 -2.13 -1.84 -1.58 -0.33 -0.32 0.89 1.17 1.24 1.57 1.64 1.79 1.95 2.04
0.9 of the way from C_2 to Y_2: -2.32 -2.25 -2.10 -2.06 -1.83 -1.53 -0.36 -0.35 0.84 1.11 1.20 1.56 1.61 1.77 1.95 2.02
0.1 of the way from Y_2 to Γ: -2.30 -2.22 -2.07 -2.03 -1.83 -1.53 -0.37 -0.35 0.81 1.05 1.24 1.53 1.54 1.81 1.92 1.97
0.2 of the way from Y_2 to Γ: -2.31 -2.20 -2.07 -2.01 -1.83 -1.57 -0.36 -0.33 0.77 0.99 1.32 1.43 1.48 1.76 1.83 1.86
0.3 of the way from Y_2 to Γ: -2.33 -2.18 -2.06 -1.98 -1.83 -1.63 -0.34 -0.29 0.72 0.93 1.31 1.37 1.41 1.50 1.75 1.79
0.4 of the way from Y_2 to Γ: -2.33 -2.16 -2.04 -1.95 -1.84 -1.70 -0.32 -0.26 0.65 0.88 1.20 1.24 1.24 1.46 1.64 1.65
0.5 of the way from Y_2 to Γ: -2.34 -2.15 -2.01 -1.93 -1.84 -1.77 -0.29 -0.22 0.58 0.83 1.02 1.07 1.11 1.37 1.55 1.63
0.6 of the way from Y_2 to Γ: -2.33 -2.13 -1.99 -1.91 -1.85 -1.82 -0.27 -0.19 0.52 0.77 0.85 0.94 1.01 1.25 1.49 1.59
0.7 of the way from Y_2 to Γ: -2.28 -2.11 -1.98 -1.93 -1.86 -1.82 -0.25 -0.17 0.46 0.64 0.77 0.83 0.95 1.15 1.44 1.51
0.8 of the way from Y_2 to Γ: -2.15 -2.10 -2.00 -1.92 -1.87 -1.81 -0.23 -0.16 0.41 0.52 0.71 0.75 0.93 1.07 1.39 1.45
0.9 of the way from Y_2 to Γ: -2.09 -2.06 -2.02 -1.91 -1.87 -1.80 -0.22 -0.15 0.38 0.45 0.67 0.70 0.92 1.02 1.35 1.43
The bands nearest the valence top, in eV from it, for the down spin:
Γ: -2.29 -2.28 -2.08 -2.07 -2.03 -1.96 -1.95 -1.86 0.42 0.50 0.64 0.67 0.84 0.93 1.13 1.40
Z: -2.58 -2.58 -2.48 -2.48 -2.31 -2.31 -1.91 -1.91 0.98 0.98 1.35 1.35 1.81 1.81 2.21 2.21
D: -2.58 -2.58 -2.52 -2.52 -2.31 -2.31 -1.91 -1.91 1.07 1.07 1.20 1.20 1.92 1.92 2.24 2.24
B: -2.28 -2.23 -2.09 -2.06 -2.02 -1.93 -1.92 -1.89 0.37 0.44 0.47 0.72 1.03 1.16 1.37 1.41
A: -2.50 -2.48 -2.27 -2.23 -2.13 -2.06 -1.94 -1.63 0.91 1.00 1.14 1.29 1.38 1.80 1.88 2.11
E: -2.74 -2.74 -2.70 -2.70 -2.57 -2.57 -2.04 -2.04 1.45 1.45 1.86 1.86 2.31 2.31 2.57 2.57
C_2: -2.85 -2.85 -2.67 -2.67 -2.52 -2.52 -2.04 -2.04 1.44 1.44 1.86 1.86 2.29 2.29 2.70 2.70
Y_2: -2.47 -2.46 -2.28 -2.25 -2.10 -2.07 -1.94 -1.64 0.96 0.99 1.15 1.29 1.30 1.81 1.85 2.12
0.1 of the way from Γ to Z: -2.29 -2.29 -2.11 -2.08 -2.04 -1.98 -1.96 -1.89 0.44 0.51 0.66 0.69 0.85 0.95 1.14 1.42
0.2 of the way from Γ to Z: -2.31 -2.31 -2.19 -2.12 -2.06 -2.05 -1.97 -1.93 0.48 0.56 0.72 0.74 0.90 1.01 1.18 1.48
0.3 of the way from Γ to Z: -2.35 -2.33 -2.28 -2.22 -2.20 -2.08 -2.00 -1.91 0.51 0.67 0.81 0.82 0.97 1.10 1.24 1.58
0.4 of the way from Γ to Z: -2.39 -2.38 -2.34 -2.33 -2.31 -2.12 -2.00 -1.89 0.54 0.81 0.90 0.97 1.08 1.22 1.32 1.70
0.5 of the way from Γ to Z: -2.44 -2.44 -2.41 -2.36 -2.34 -2.16 -1.99 -1.88 0.59 0.97 0.98 1.16 1.22 1.31 1.47 1.77
0.6 of the way from Γ to Z: -2.49 -2.48 -2.47 -2.39 -2.35 -2.19 -1.98 -1.87 0.65 1.06 1.13 1.27 1.40 1.47 1.67 1.80
0.7 of the way from Γ to Z: -2.52 -2.51 -2.48 -2.42 -2.35 -2.23 -1.96 -1.88 0.72 1.14 1.24 1.27 1.65 1.69 1.82 1.88
0.8 of the way from Γ to Z: -2.56 -2.54 -2.49 -2.44 -2.34 -2.26 -1.95 -1.88 0.80 1.16 1.23 1.35 1.80 1.82 1.93 1.97
0.9 of the way from Γ to Z: -2.57 -2.56 -2.49 -2.47 -2.33 -2.29 -1.93 -1.90 0.89 1.08 1.30 1.38 1.80 1.83 2.13 2.14
0.1 of the way from Z to D: -2.58 -2.58 -2.48 -2.48 -2.31 -2.31 -1.91 -1.91 0.99 0.99 1.35 1.35 1.81 1.81 2.21 2.21
0.2 of the way from Z to D: -2.58 -2.58 -2.48 -2.48 -2.31 -2.31 -1.91 -1.91 0.99 0.99 1.34 1.34 1.82 1.82 2.22 2.22
0.3 of the way from Z to D: -2.58 -2.58 -2.49 -2.49 -2.31 -2.31 -1.91 -1.91 1.00 1.00 1.33 1.33 1.83 1.83 2.22 2.22
0.4 of the way from Z to D: -2.58 -2.58 -2.49 -2.49 -2.31 -2.31 -1.91 -1.91 1.00 1.00 1.31 1.31 1.84 1.84 2.23 2.23
0.5 of the way from Z to D: -2.58 -2.58 -2.50 -2.50 -2.31 -2.31 -1.91 -1.91 1.01 1.01 1.29 1.29 1.86 1.86 2.23 2.23
0.6 of the way from Z to D: -2.58 -2.58 -2.51 -2.51 -2.31 -2.31 -1.91 -1.91 1.03 1.03 1.26 1.26 1.88 1.88 2.23 2.23
0.7 of the way from Z to D: -2.58 -2.58 -2.51 -2.51 -2.31 -2.31 -1.91 -1.91 1.04 1.04 1.24 1.24 1.89 1.89 2.24 2.24
0.8 of the way from Z to D: -2.58 -2.58 -2.52 -2.52 -2.31 -2.31 -1.91 -1.91 1.05 1.05 1.22 1.22 1.91 1.91 2.24 2.24
0.9 of the way from Z to D: -2.58 -2.58 -2.52 -2.52 -2.31 -2.31 -1.91 -1.91 1.06 1.06 1.21 1.21 1.91 1.91 2.24 2.24
0.1 of the way from D to B: -2.58 -2.57 -2.52 -2.51 -2.33 -2.29 -1.93 -1.89 0.96 1.14 1.19 1.25 1.90 1.91 2.06 2.27
0.2 of the way from D to B: -2.56 -2.54 -2.51 -2.50 -2.34 -2.27 -1.95 -1.87 0.85 1.08 1.28 1.28 1.77 1.86 1.93 2.04
0.3 of the way from D to B: -2.53 -2.52 -2.50 -2.49 -2.34 -2.23 -1.96 -1.86 0.76 1.01 1.29 1.30 1.61 1.64 1.84 1.92
0.4 of the way from D to B: -2.49 -2.49 -2.47 -2.47 -2.34 -2.19 -1.98 -1.85 0.67 0.92 1.19 1.29 1.38 1.53 1.70 1.86
0.5 of the way from D to B: -2.46 -2.45 -2.43 -2.42 -2.34 -2.15 -1.99 -1.85 0.60 0.80 1.07 1.12 1.28 1.36 1.64 1.77
0.6 of the way from D to B: -2.39 -2.39 -2.37 -2.34 -2.33 -2.12 -2.00 -1.86 0.54 0.66 0.91 0.97 1.21 1.25 1.56 1.66
0.7 of the way from D to B: -2.34 -2.33 -2.31 -2.21 -2.20 -2.08 -2.00 -1.88 0.49 0.53 0.73 0.88 1.11 1.22 1.48 1.56
0.8 of the way from D to B: -2.32 -2.29 -2.20 -2.12 -2.05 -2.04 -1.98 -1.90 0.44 0.46 0.59 0.80 1.06 1.19 1.42 1.48
0.9 of the way from D to B: -2.29 -2.25 -2.12 -2.08 -2.03 -1.94 -1.93 -1.92 0.39 0.44 0.51 0.74 1.03 1.17 1.38 1.42
0.1 of the way from B to Γ: -2.28 -2.23 -2.09 -2.06 -2.02 -1.93 -1.92 -1.89 0.38 0.44 0.47 0.72 1.02 1.16 1.33 1.44
0.2 of the way from B to Γ: -2.28 -2.23 -2.09 -2.06 -2.02 -1.93 -1.92 -1.88 0.39 0.44 0.47 0.72 1.01 1.16 1.27 1.46
0.3 of the way from B to Γ: -2.28 -2.23 -2.09 -2.06 -2.02 -1.94 -1.93 -1.88 0.40 0.44 0.47 0.73 0.98 1.15 1.21 1.47
0.4 of the way from B to Γ: -2.28 -2.24 -2.09 -2.06 -2.03 -1.94 -1.93 -1.87 0.42 0.44 0.48 0.74 0.96 1.13 1.16 1.46
0.5 of the way from B to Γ: -2.28 -2.25 -2.09 -2.06 -2.03 -1.95 -1.94 -1.87 0.43 0.46 0.48 0.75 0.94 1.07 1.15 1.45
0.6 of the way from B to Γ: -2.28 -2.26 -2.09 -2.06 -2.03 -1.95 -1.94 -1.87 0.43 0.49 0.49 0.75 0.91 1.02 1.14 1.44
0.7 of the way from B to Γ: -2.28 -2.27 -2.09 -2.07 -2.03 -1.96 -1.94 -1.86 0.43 0.49 0.53 0.74 0.88 0.97 1.14 1.42
0.8 of the way from B to Γ: -2.28 -2.28 -2.08 -2.07 -2.03 -1.96 -1.95 -1.86 0.43 0.50 0.57 0.73 0.86 0.95 1.13 1.41
0.9 of the way from B to Γ: -2.29 -2.28 -2.08 -2.07 -2.03 -1.96 -1.95 -1.86 0.42 0.50 0.61 0.70 0.84 0.94 1.13 1.40
0.1 of the way from Γ to A: -2.30 -2.29 -2.09 -2.06 -2.06 -1.96 -1.95 -1.86 0.45 0.52 0.63 0.70 0.84 0.94 1.14 1.42
0.2 of the way from Γ to A: -2.32 -2.29 -2.15 -2.10 -2.02 -1.97 -1.96 -1.88 0.52 0.59 0.62 0.77 0.86 0.98 1.15 1.48
0.3 of the way from Γ to A: -2.34 -2.30 -2.28 -2.11 -2.00 -1.98 -1.95 -1.90 0.62 0.64 0.70 0.86 0.89 1.05 1.17 1.58
0.4 of the way from Γ to A: -2.37 -2.36 -2.31 -2.12 -2.02 -1.95 -1.93 -1.91 0.64 0.79 0.84 0.92 0.98 1.15 1.20 1.66
0.5 of the way from Γ to A: -2.40 -2.38 -2.32 -2.13 -2.06 -1.96 -1.94 -1.84 0.66 0.92 0.95 1.04 1.13 1.21 1.30 1.63
0.6 of the way from Γ to A: -2.43 -2.40 -2.32 -2.14 -2.09 -1.99 -1.94 -1.78 0.70 0.96 1.09 1.18 1.31 1.33 1.44 1.59
0.7 of the way from Γ to A: -2.46 -2.43 -2.31 -2.16 -2.12 -2.02 -1.94 -1.72 0.75 1.00 1.19 1.24 1.41 1.51 1.58 1.61
0.8 of the way from Γ to A: -2.49 -2.45 -2.30 -2.19 -2.13 -2.04 -1.94 -1.67 0.81 1.01 1.23 1.27 1.37 1.63 1.76 1.83
0.9 of the way from Γ to A: -2.50 -2.47 -2.29 -2.21 -2.13 -2.05 -1.94 -1.64 0.87 1.01 1.18 1.28 1.38 1.72 1.94 1.97
0.1 of the way from A to E: -2.49 -2.48 -2.30 -2.24 -2.16 -2.09 -1.94 -1.65 0.92 1.01 1.15 1.32 1.40 1.81 1.88 2.11
0.2 of the way from A to E: -2.49 -2.47 -2.37 -2.28 -2.24 -2.17 -1.94 -1.70 0.96 1.03 1.19 1.39 1.44 1.84 1.91 2.12
0.3 of the way from A to E: -2.50 -2.48 -2.46 -2.36 -2.35 -2.28 -1.95 -1.77 1.02 1.07 1.27 1.50 1.51 1.89 1.95 2.14
0.4 of the way from A to E: -2.53 -2.51 -2.51 -2.47 -2.46 -2.38 -1.96 -1.84 1.09 1.11 1.37 1.59 1.66 1.95 2.02 2.17
0.5 of the way from A to E: -2.62 -2.61 -2.56 -2.54 -2.50 -2.44 -1.97 -1.91 1.17 1.18 1.50 1.70 1.84 2.03 2.11 2.21
0.6 of the way from A to E: -2.71 -2.71 -2.60 -2.58 -2.53 -2.49 -1.99 -1.96 1.23 1.27 1.64 1.79 2.04 2.11 2.21 2.25
0.7 of the way from A to E: -2.74 -2.74 -2.65 -2.62 -2.55 -2.53 -2.00 -2.00 1.29 1.36 1.75 1.84 2.22 2.23 2.27 2.29
0.8 of the way from A to E: -2.75 -2.74 -2.68 -2.65 -2.56 -2.55 -2.02 -2.02 1.35 1.42 1.82 1.86 2.28 2.30 2.39 2.41
0.9 of the way from A to E: -2.75 -2.74 -2.71 -2.68 -2.57 -2.57 -2.04 -2.03 1.41 1.46 1.86 1.86 2.30 2.31 2.51 2.53
0.1 of the way from E to Z: -2.75 -2.75 -2.69 -2.69 -2.57 -2.57 -2.04 -2.04 1.44 1.44 1.85 1.85 2.30 2.30 2.53 2.53
0.2 of the way from E to Z: -2.77 -2.77 -2.66 -2.66 -2.57 -2.57 -2.03 -2.03 1.43 1.43 1.79 1.79 2.26 2.26 2.42 2.42
0.3 of the way from E to Z: -2.79 -2.79 -2.63 -2.63 -2.57 -2.57 -2.03 -2.03 1.41 1.41 1.71 1.71 2.19 2.19 2.33 2.33
0.4 of the way from E to Z: -2.77 -2.77 -2.60 -2.60 -2.56 -2.56 -2.02 -2.02 1.37 1.37 1.59 1.59 2.08 2.08 2.29 2.29
0.5 of the way from E to Z: -2.69 -2.69 -2.60 -2.60 -2.54 -2.54 -2.00 -2.00 1.32 1.32 1.49 1.49 1.98 1.98 2.28 2.28
0.6 of the way from E to Z: -2.61 -2.61 -2.59 -2.59 -2.52 -2.52 -1.98 -1.98 1.24 1.24 1.41 1.41 1.90 1.90 2.27 2.27
0.7 of the way from E to Z: -2.61 -2.61 -2.52 -2.52 -2.47 -2.47 -1.96 -1.96 1.14 1.14 1.38 1.38 1.85 1.85 2.26 2.26
0.8 of the way from E to Z: -2.60 -2.60 -2.49 -2.49 -2.40 -2.40 -1.94 -1.94 1.06 1.06 1.36 1.36 1.82 1.82 2.24 2.24
0.9 of the way from E to Z: -2.59 -2.59 -2.48 -2.48 -2.34 -2.34 -1.92 -1.92 1.00 1.00 1.35 1.35 1.81 1.81 2.22 2.22
0.1 of the way from Z to C_2: -2.59 -2.59 -2.48 -2.48 -2.33 -2.33 -1.92 -1.92 1.00 1.00 1.36 1.36 1.81 1.81 2.22 2.22
0.2 of the way from Z to C_2: -2.61 -2.61 -2.49 -2.49 -2.39 -2.39 -1.94 -1.94 1.04 1.04 1.39 1.39 1.82 1.82 2.24 2.24
0.3 of the way from Z to C_2: -2.62 -2.62 -2.51 -2.51 -2.47 -2.47 -1.96 -1.96 1.11 1.11 1.43 1.43 1.85 1.85 2.26 2.26
0.4 of the way from Z to C_2: -2.63 -2.63 -2.58 -2.58 -2.49 -2.49 -1.98 -1.98 1.19 1.19 1.48 1.48 1.91 1.91 2.29 2.29
0.5 of the way from Z to C_2: -2.70 -2.70 -2.62 -2.62 -2.51 -2.51 -2.00 -2.00 1.27 1.27 1.55 1.55 1.99 1.99 2.31 2.31
0.6 of the way from Z to C_2: -2.77 -2.77 -2.63 -2.63 -2.52 -2.52 -2.02 -2.02 1.34 1.34 1.64 1.64 2.08 2.08 2.35 2.35
0.7 of the way from Z to C_2: -2.83 -2.83 -2.64 -2.64 -2.52 -2.52 -2.03 -2.03 1.39 1.39 1.73 1.73 2.17 2.17 2.43 2.43
0.8 of the way from Z to C_2: -2.84 -2.84 -2.65 -2.65 -2.52 -2.52 -2.03 -2.03 1.42 1.42 1.80 1.80 2.24 2.24 2.54 2.54
0.9 of the way from Z to C_2: -2.84 -2.84 -2.66 -2.66 -2.52 -2.52 -2.04 -2.04 1.44 1.44 1.85 1.85 2.28 2.28 2.65 2.65
0.1 of the way from C_2 to Y_2: -2.84 -2.84 -2.68 -2.65 -2.52 -2.52 -2.03 -2.03 1.40 1.45 1.85 1.87 2.28 2.30 2.63 2.66
0.2 of the way from C_2 to Y_2: -2.84 -2.82 -2.67 -2.63 -2.51 -2.50 -2.02 -2.02 1.34 1.42 1.82 1.86 2.25 2.27 2.49 2.53
0.3 of the way from C_2 to Y_2: -2.82 -2.77 -2.66 -2.60 -2.49 -2.48 -2.00 -2.00 1.28 1.36 1.75 1.83 2.16 2.20 2.35 2.41
0.4 of the way from C_2 to Y_2: -2.73 -2.71 -2.62 -2.58 -2.47 -2.45 -1.99 -1.96 1.21 1.28 1.65 1.75 1.97 2.13 2.26 2.33
0.5 of the way from C_2 to Y_2: -2.63 -2.61 -2.55 -2.55 -2.45 -2.41 -1.97 -1.91 1.15 1.20 1.52 1.64 1.78 2.06 2.15 2.26
0.6 of the way from C_2 to Y_2: -2.54 -2.53 -2.47 -2.46 -2.42 -2.35 -1.96 -1.84 1.09 1.12 1.40 1.52 1.62 1.98 2.04 2.21
0.7 of the way from C_2 to Y_2: -2.51 -2.48 -2.40 -2.40 -2.31 -2.27 -1.95 -1.77 1.05 1.05 1.29 1.42 1.49 1.91 1.95 2.17
0.8 of the way from C_2 to Y_2: -2.47 -2.45 -2.34 -2.33 -2.19 -2.19 -1.94 -1.70 1.00 1.01 1.21 1.34 1.39 1.85 1.89 2.15
0.9 of the way from C_2 to Y_2: -2.46 -2.45 -2.29 -2.27 -2.12 -2.10 -1.94 -1.66 0.97 0.99 1.17 1.30 1.32 1.82 1.86 2.13
0.1 of the way from Y_2 to Γ: -2.48 -2.45 -2.28 -2.24 -2.10 -2.06 -1.94 -1.65 0.94 0.99 1.11 1.29 1.35 1.72 1.93 2.08
0.2 of the way from Y_2 to Γ: -2.48 -2.43 -2.29 -2.21 -2.10 -2.04 -1.94 -1.68 0.90 0.98 1.05 1.26 1.46 1.62 1.79 1.89
0.3 of the way from Y_2 to Γ: -2.45 -2.42 -2.30 -2.19 -2.08 -2.02 -1.94 -1.73 0.84 0.94 1.02 1.23 1.49 1.52 1.60 1.66
0.4 of the way from Y_2 to Γ: -2.41 -2.39 -2.31 -2.17 -2.07 -1.99 -1.94 -1.78 0.78 0.88 0.99 1.20 1.25 1.39 1.45 1.71
0.5 of the way from Y_2 to Γ: -2.38 -2.37 -2.31 -2.15 -2.04 -1.96 -1.94 -1.85 0.73 0.80 0.94 1.03 1.18 1.25 1.28 1.74
0.6 of the way from Y_2 to Γ: -2.35 -2.34 -2.31 -2.13 -2.02 -1.95 -1.93 -1.91 0.68 0.70 0.83 0.89 1.10 1.15 1.17 1.70
0.7 of the way from Y_2 to Γ: -2.32 -2.31 -2.28 -2.11 -1.99 -1.98 -1.95 -1.90 0.61 0.62 0.70 0.81 0.98 1.05 1.16 1.57
0.8 of the way from Y_2 to Γ: -2.31 -2.30 -2.15 -2.10 -2.03 -1.97 -1.96 -1.88 0.52 0.56 0.66 0.74 0.90 0.98 1.14 1.48
0.9 of the way from Y_2 to Γ: -2.30 -2.29 -2.09 -2.06 -2.06 -1.96 -1.95 -1.86 0.45 0.52 0.64 0.69 0.85 0.94 1.13 1.42
The density of states per eV and atom, smeared by 0.1 eV, against the energy in eV from the valence top. An orbital's share counts only what lies in the atoms' spheres. Energies with no states are left out. Columns: total, N p, V d, Se p, Ba p, Ba d, up, down.
-5.0: 0.01 0.00 0.00 0.00 0.00 0.00 0.01 0.00
-4.8: 0.11 0.04 0.01 0.01 0.00 0.00 0.09 0.02
-4.6: 0.27 0.09 0.03 0.02 0.00 0.00 0.14 0.13
-4.4: 0.32 0.11 0.06 0.02 0.00 0.00 0.18 0.13
-4.2: 0.54 0.15 0.09 0.05 0.01 0.00 0.28 0.26
-4.0: 0.78 0.17 0.09 0.11 0.01 0.01 0.40 0.38
-3.8: 0.88 0.11 0.07 0.21 0.01 0.01 0.44 0.44
-3.6: 1.06 0.09 0.06 0.30 0.02 0.01 0.51 0.55
-3.4: 1.14 0.10 0.06 0.33 0.02 0.02 0.58 0.56
-3.2: 1.34 0.17 0.08 0.36 0.03 0.02 0.67 0.67
-3.0: 1.86 0.23 0.08 0.53 0.04 0.04 0.92 0.95
-2.8: 2.20 0.21 0.07 0.71 0.07 0.04 1.09 1.11
-2.6: 1.94 0.16 0.05 0.67 0.06 0.03 0.97 0.97
-2.4: 1.14 0.09 0.03 0.42 0.03 0.01 0.53 0.61
-2.2: 0.37 0.03 0.00 0.14 0.01 0.00 0.16 0.21
-2.0: 0.56 0.16 0.00 0.11 0.01 0.01 0.22 0.34
-1.8: 0.42 0.16 0.01 0.05 0.01 0.01 0.27 0.15
-1.6: 0.05 0.02 0.00 0.01 0.00 0.00 0.04 0.01
-1.4: 0.01 0.00 0.00 0.00 0.00 0.00 0.01 0.00
-0.4: 0.05 0.00 0.03 0.00 0.00 0.00 0.05 0.00
-0.2: 0.20 0.00 0.11 0.01 0.00 0.00 0.20 0.00
0.0: 0.16 0.01 0.09 0.00 0.00 0.00 0.16 0.00
0.2: 0.02 0.00 0.01 0.00 0.00 0.00 0.01 0.00
0.4: 0.06 0.00 0.00 0.00 0.00 0.01 0.03 0.03
0.6: 0.13 0.00 0.01 0.00 0.00 0.02 0.07 0.06
0.8: 0.19 0.00 0.03 0.00 0.00 0.02 0.09 0.10
1.0: 0.37 0.01 0.05 0.01 0.00 0.04 0.17 0.20
1.2: 0.50 0.01 0.10 0.01 0.00 0.05 0.22 0.28
1.4: 0.55 0.02 0.12 0.01 0.00 0.05 0.25 0.29
1.6: 0.57 0.03 0.13 0.01 0.00 0.05 0.37 0.20
1.8: 0.66 0.03 0.14 0.02 0.00 0.07 0.37 0.29
2.0: 0.68 0.03 0.15 0.01 0.00 0.07 0.36 0.32
2.2: 0.73 0.03 0.15 0.02 0.00 0.07 0.35 0.38
2.4: 0.82 0.03 0.13 0.02 0.01 0.10 0.37 0.45
2.6: 0.83 0.03 0.12 0.03 0.01 0.10 0.39 0.44
2.8: 0.92 0.03 0.10 0.03 0.01 0.12 0.46 0.46
3.0: 0.82 0.03 0.10 0.03 0.01 0.11 0.38 0.44
3.2: 0.93 0.03 0.10 0.03 0.01 0.13 0.44 0.49
3.4: 0.93 0.03 0.09 0.03 0.01 0.14 0.45 0.48
3.6: 1.07 0.03 0.08 0.04 0.01 0.18 0.53 0.54
3.8: 1.24 0.03 0.08 0.05 0.01 0.22 0.62 0.62
4.0: 1.22 0.03 0.07 0.05 0.01 0.23 0.59 0.63
4.2: 1.25 0.03 0.06 0.05 0.01 0.25 0.61 0.63
4.4: 1.27 0.04 0.06 0.04 0.01 0.28 0.64 0.64
4.6: 1.30 0.04 0.06 0.04 0.01 0.30 0.66 0.64
4.8: 1.42 0.04 0.06 0.04 0.01 0.34 0.70 0.72
5.0: 1.31 0.03 0.06 0.04 0.01 0.33 0.65 0.66

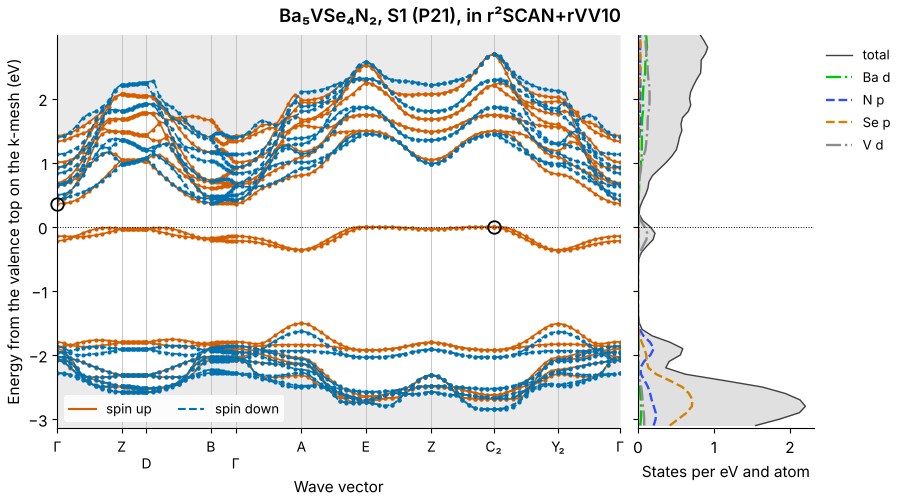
Bands and density of states of S1, in its cell of 24 atoms. The gap is 0.36 eV and indirect. The valence top lies at C₂ with most weight on V d, and the conduction bottom at Γ with most on Ba d. Dots are calculated levels and lines join them in order of energy; only 16 bands round the valence top were kept for each spin, and any others lie in the grey areas. Rings mark the band edges.

S105, an ordered state, has 24 atoms in the cell that was calculated.
Its relaxation, from the learned potential's structure, with the volume in Å³/atom, the pressure in GPa, the largest force in eV/Å and the energy in meV/atom above the last step's:
31.816 +0.53 0.340 +1.65
32.457 -0.18 0.308 +0.79
32.304 +0.01 0.110 +0.07
32.290 0.00 0.019 0.00
Relaxed:
Pm; a 7.899, b 4.785, c 20.539, α 90.0, β 93.4, γ 90.0
Ba 1b 0.760 0.500 0.131
Ba 1a 0.384 0.000 0.688
Ba 1b 0.474 0.500 0.317
Ba 1b 0.274 0.500 0.884
Ba 1a 0.983 0.000 0.312
Ba 1b 0.889 0.500 0.693
Ba 1a 0.309 0.000 0.124
Ba 1a 0.726 0.000 0.878
Ba 1a 0.684 0.000 0.500
Ba 1b 0.181 0.500 0.502
V 2c 0.536 0.750 0.004
Se 1a 0.623 0.000 0.229
Se 1b 0.559 0.500 0.780
Se 1b 0.834 0.500 0.406
Se 1a 0.032 0.000 0.596
Se 1a 0.327 0.000 0.410
Se 1b 0.537 0.500 0.592
Se 1a 0.066 0.000 0.793
Se 1b 0.128 0.500 0.214
N 1a 0.414 0.000 0.950
N 1a 0.664 0.000 0.055
N 1b 0.422 0.500 0.056
N 1b 0.657 0.500 0.956
Ba has 5 or 6 Se/N at 2.93–3.41 Å (uncounted ones from 3.28); V has 4 N at 1.85–1.87 Å; V–V contacts of 2.39 Å.
By those neighbours, the Ba polyhedra share corners, edges and faces with one another and form sheets; the V polyhedra share edges with one another and form chains. All the bonds between cations and anions together form a three-dimensional network.

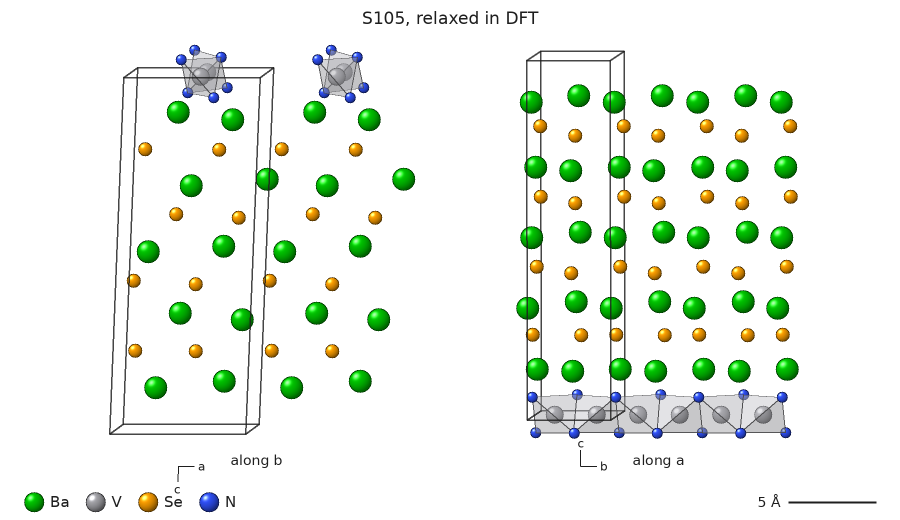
S105, relaxed in DFT, seen along b (left) and along a (right), with its conventional cell outlined. Polyhedra are drawn round V, and the bonds of Ba are left out.

Volume 32.29 Å³/atom. Energy +32.5 meV/atom above DFT's lowest, where the learned potential had +35.4 above its own lowest of these.
On the final k-mesh, 5×3×1, the largest force is 0.017 eV/Å.
The gap is 0.47 eV, and the smallest direct one 0.54 eV.
The valence top lies at k = (0.400, 0.000, 0.000) in the calculated cell's axes in the up spin, and is 77% V d and 17% N p. Its inverse masses along x, y and z are 0.03, 0.86 and 0.01 per electron mass.
The conduction bottom lies at Γ in the up spin, and is 97% V d. Its inverse masses along x, y and z are 0.07, 4.20 and 0.01 per electron mass.
The net moment's size is 2.00 μB for the 24 atoms, with V 0.79 in the atoms' spheres.
The relaxation and the bands in r²SCAN+rVV10 took 5674 s on 16 CPU cores (Intel(R) Xeon(R) Processor).
The bands nearest the valence top, in eV from it, for the up spin:
Γ: -2.16 -2.11 -2.05 -1.95 -1.92 -1.35 -0.40 -0.37 0.47 0.67 0.70 1.27 1.61 1.68 1.94 1.95
Z: -2.52 -2.49 -2.45 -2.44 -2.34 -2.16 -0.01 -0.01 1.32 1.32 1.56 1.57 1.70 1.78 2.04 2.07
D: -2.53 -2.48 -2.46 -2.43 -2.34 -2.16 -0.01 -0.01 1.32 1.33 1.52 1.54 1.79 1.82 1.97 2.01
B: -2.14 -2.11 -2.04 -1.99 -1.92 -1.35 -0.40 -0.36 0.47 0.68 0.74 1.27 1.41 1.74 1.88 2.02
A: -2.27 -2.23 -2.17 -2.03 -1.93 -1.33 -0.43 -0.40 0.49 0.64 1.19 1.22 1.52 1.63 1.91 2.05
E: -2.38 -2.37 -2.20 -2.16 -2.16 -2.07 -0.03 -0.02 0.52 0.59 0.83 1.01 1.33 1.59 1.86 2.12
C_2: -2.40 -2.35 -2.20 -2.17 -2.16 -2.06 -0.03 -0.02 0.52 0.58 0.83 1.02 1.31 1.57 1.86 2.13
Y_2: -2.30 -2.23 -2.14 -2.04 -1.93 -1.33 -0.43 -0.40 0.49 0.64 1.16 1.21 1.56 1.65 1.88 2.05
0.5 of the way from Γ to Z: -2.36 -2.33 -2.26 -2.21 -2.13 -2.00 -0.38 -0.17 1.02 1.30 1.38 1.49 1.55 1.79 1.92 2.00
0.5 of the way from Z to D: -2.52 -2.49 -2.45 -2.44 -2.34 -2.16 -0.01 -0.01 1.32 1.32 1.53 1.55 1.74 1.79 2.02 2.08
0.5 of the way from D to B: -2.38 -2.32 -2.28 -2.21 -2.13 -2.00 -0.37 -0.17 1.02 1.29 1.38 1.47 1.62 1.87 1.92 2.03
0.5 of the way from B to Γ: -2.14 -2.11 -2.05 -1.97 -1.92 -1.35 -0.40 -0.37 0.47 0.67 0.72 1.27 1.49 1.73 1.91 1.98
0.5 of the way from Γ to A: -2.22 -2.17 -2.13 -2.02 -1.92 -1.34 -0.41 -0.39 0.48 0.65 0.85 1.34 1.67 1.69 2.00 2.02
0.5 of the way from A to E: -2.33 -2.32 -2.30 -2.23 -2.12 -1.94 -0.39 -0.19 0.75 1.04 1.15 1.25 1.41 1.49 1.88 2.01
0.5 of the way from E to Z: -2.45 -2.41 -2.37 -2.31 -2.25 -2.11 -0.02 -0.01 0.83 0.86 1.13 1.19 1.57 1.68 2.08 2.08
0.5 of the way from Z to C_2: -2.43 -2.43 -2.35 -2.32 -2.24 -2.11 -0.02 -0.01 0.82 0.89 1.07 1.27 1.51 1.72 1.99 2.10
0.5 of the way from C_2 to Y_2: -2.36 -2.31 -2.30 -2.20 -2.09 -1.97 -0.39 -0.19 0.80 0.99 1.03 1.36 1.42 1.57 1.78 1.97
0.5 of the way from Y_2 to Γ: -2.21 -2.17 -2.16 -1.99 -1.92 -1.34 -0.41 -0.39 0.48 0.67 0.82 1.38 1.63 1.70 1.99 2.03
The bands nearest the valence top, in eV from it, for the down spin:
Γ: -2.29 -2.21 -2.11 -2.09 -2.04 -1.94 -1.90 -1.42 0.59 0.64 0.90 0.90 0.98 1.28 1.65 1.75
Z: -2.57 -2.56 -2.52 -2.48 -2.44 -2.44 -2.34 -2.15 1.29 1.37 1.39 1.48 1.70 1.74 1.85 1.94
D: -2.58 -2.54 -2.52 -2.47 -2.46 -2.43 -2.34 -2.15 1.28 1.35 1.42 1.49 1.66 1.70 1.93 1.95
B: -2.28 -2.18 -2.13 -2.11 -2.00 -1.97 -1.87 -1.42 0.63 0.72 0.79 0.90 0.98 1.36 1.47 1.80
A: -2.35 -2.32 -2.25 -2.23 -2.16 -1.97 -1.91 -1.41 0.61 0.76 0.83 1.01 1.20 1.25 1.56 1.66
E: -2.48 -2.46 -2.38 -2.36 -2.19 -2.16 -2.16 -2.06 0.53 0.60 0.83 1.02 1.31 1.50 1.64 1.70
C_2: -2.48 -2.46 -2.39 -2.35 -2.20 -2.17 -2.16 -2.05 0.53 0.59 0.84 1.04 1.30 1.47 1.62 1.69
Y_2: -2.34 -2.33 -2.27 -2.23 -2.11 -2.02 -1.90 -1.41 0.61 0.77 0.82 1.01 1.17 1.23 1.59 1.71
0.5 of the way from Γ to Z: -2.46 -2.42 -2.34 -2.30 -2.25 -2.20 -2.13 -1.99 0.92 0.94 1.28 1.36 1.51 1.60 1.84 1.87
0.5 of the way from Z to D: -2.57 -2.55 -2.52 -2.48 -2.45 -2.43 -2.34 -2.15 1.28 1.36 1.41 1.49 1.68 1.72 1.88 1.93
0.5 of the way from D to B: -2.46 -2.41 -2.36 -2.30 -2.27 -2.20 -2.13 -1.99 0.91 0.95 1.26 1.36 1.48 1.68 1.87 1.98
0.5 of the way from B to Γ: -2.28 -2.18 -2.12 -2.11 -2.02 -1.96 -1.88 -1.42 0.61 0.67 0.85 0.90 0.98 1.33 1.53 1.79
0.5 of the way from Γ to A: -2.30 -2.23 -2.21 -2.17 -2.11 -1.99 -1.89 -1.41 0.63 0.74 0.81 0.94 1.00 1.40 1.68 1.77
0.5 of the way from A to E: -2.44 -2.36 -2.33 -2.31 -2.29 -2.22 -2.11 -1.94 0.73 0.91 1.06 1.15 1.19 1.35 1.55 1.83
0.5 of the way from E to Z: -2.54 -2.51 -2.44 -2.40 -2.36 -2.31 -2.24 -2.10 0.84 0.88 1.12 1.21 1.45 1.53 1.74 1.80
0.5 of the way from Z to C_2: -2.53 -2.52 -2.43 -2.42 -2.35 -2.32 -2.24 -2.10 0.84 0.89 1.09 1.25 1.50 1.50 1.68 1.84
0.5 of the way from C_2 to Y_2: -2.44 -2.37 -2.35 -2.31 -2.30 -2.19 -2.08 -1.97 0.78 0.88 1.02 1.10 1.18 1.46 1.60 1.80
0.5 of the way from Y_2 to Γ: -2.31 -2.27 -2.21 -2.17 -2.10 -1.98 -1.89 -1.41 0.63 0.74 0.82 0.92 1.00 1.42 1.67 1.74
The density of states per eV and atom, smeared by 0.1 eV, against the energy in eV from the valence top. An orbital's share counts only what lies in the atoms' spheres. Energies with no states are left out. Columns: total, N p, V d, Se p, Ba p, Ba d, up, down.
-5.4: 0.03 0.01 0.01 0.00 0.00 0.00 0.03 0.00
-5.2: 0.03 0.01 0.01 0.00 0.00 0.00 0.03 0.00
-5.0: 0.06 0.02 0.02 0.00 0.00 0.00 0.05 0.00
-4.8: 0.07 0.02 0.01 0.00 0.00 0.00 0.03 0.03
-4.6: 0.29 0.09 0.06 0.00 0.00 0.00 0.20 0.09
-4.4: 0.62 0.21 0.13 0.01 0.01 0.00 0.39 0.23
-4.2: 0.55 0.19 0.10 0.01 0.01 0.00 0.24 0.31
-4.0: 0.37 0.12 0.06 0.01 0.00 0.00 0.16 0.20
-3.8: 0.41 0.11 0.05 0.04 0.00 0.00 0.13 0.28
-3.6: 0.63 0.08 0.04 0.15 0.01 0.01 0.26 0.37
-3.4: 1.07 0.10 0.04 0.30 0.01 0.01 0.57 0.50
-3.2: 1.45 0.23 0.08 0.35 0.02 0.02 0.73 0.72
-3.0: 1.64 0.26 0.08 0.42 0.03 0.03 0.80 0.85
-2.8: 2.00 0.16 0.03 0.67 0.05 0.04 0.99 1.00
-2.6: 2.25 0.13 0.02 0.82 0.06 0.04 1.12 1.13
-2.4: 1.64 0.11 0.02 0.61 0.04 0.02 0.82 0.82
-2.2: 1.12 0.08 0.01 0.43 0.03 0.01 0.55 0.57
-2.0: 0.51 0.05 0.01 0.19 0.01 0.01 0.24 0.27
-1.8: 0.18 0.05 0.01 0.04 0.00 0.00 0.09 0.09
-1.6: 0.02 0.01 0.00 0.00 0.00 0.00 0.01 0.01
-1.4: 0.06 0.03 0.00 0.00 0.00 0.00 0.03 0.03
-1.2: 0.02 0.01 0.00 0.00 0.00 0.00 0.01 0.00
-0.6: 0.03 0.00 0.01 0.00 0.00 0.00 0.03 0.00
-0.4: 0.15 0.01 0.08 0.00 0.00 0.00 0.15 0.00
-0.2: 0.14 0.01 0.08 0.00 0.00 0.00 0.14 0.00
0.0: 0.09 0.01 0.06 0.00 0.00 0.00 0.09 0.00
0.2: 0.01 0.00 0.01 0.00 0.00 0.00 0.01 0.00
0.4: 0.03 0.00 0.02 0.00 0.00 0.00 0.03 0.00
0.6: 0.19 0.00 0.03 0.00 0.00 0.02 0.09 0.10
0.8: 0.44 0.01 0.07 0.01 0.00 0.04 0.16 0.28
1.0: 0.38 0.01 0.08 0.01 0.00 0.03 0.15 0.23
1.2: 0.48 0.01 0.08 0.01 0.00 0.05 0.23 0.24
1.4: 0.42 0.01 0.06 0.01 0.00 0.04 0.19 0.23
1.6: 0.62 0.02 0.09 0.01 0.00 0.06 0.28 0.34
1.8: 0.52 0.01 0.06 0.02 0.00 0.06 0.26 0.26
2.0: 0.57 0.02 0.08 0.02 0.00 0.06 0.31 0.26
2.2: 0.66 0.02 0.09 0.02 0.00 0.07 0.38 0.28
2.4: 0.89 0.03 0.12 0.03 0.01 0.10 0.42 0.47
2.6: 0.92 0.03 0.12 0.03 0.01 0.11 0.44 0.48
2.8: 0.76 0.03 0.09 0.02 0.01 0.10 0.38 0.38
3.0: 0.94 0.04 0.11 0.03 0.01 0.13 0.48 0.46
3.2: 1.04 0.04 0.11 0.03 0.01 0.15 0.57 0.47
3.4: 1.09 0.03 0.10 0.04 0.01 0.17 0.55 0.54

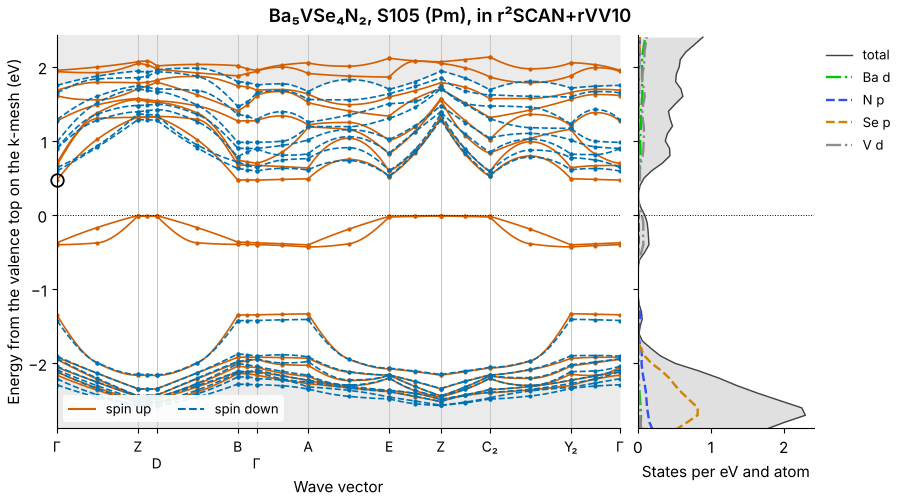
Bands and density of states of S105, in its cell of 24 atoms. The gap is 0.47 eV and indirect. The valence top lies at k = (0.40, 0.00, 0.00) in the calculated cell's axes with most weight on V d, and the conduction bottom at Γ with most on V d. Dots are calculated levels and lines join them in order of energy; only 16 bands round the valence top were kept for each spin, and any others lie in the grey areas. A ring marks the conduction bottom.

S3, an ordered state, has 24 atoms in the cell that was calculated.
Its relaxation, from the learned potential's structure, with the volume in Å³/atom, the pressure in GPa, the largest force in eV/Å and the energy in meV/atom above the last step's:
29.341 +0.86 0.375 +27.05
29.932 -0.10 0.370 +25.45
29.903 +0.04 0.058 +23.94
29.918 +0.01 0.011 +23.90
29.918 -0.28 0.086 +0.71
29.324 +0.65 0.089 +1.46
29.742 +0.01 0.013 0.00
Relaxed:
C2/m; a 33.723, b 6.421, c 6.660, α 90.0, β 98.1, γ 90.0
Ba 2d 0.000 0.500 0.500
Ba 2a 0.000 0.000 0.000
Ba 4i 0.395 0.500 0.420
Ba 4i 0.402 0.000 0.936
Ba 4i 0.311 0.000 0.387
Ba 4i 0.298 0.500 0.893
V 4i 0.236 0.000 0.623
Se 2c 0.000 0.000 0.500
Se 4i 0.405 0.000 0.438
Se 4i 0.298 0.000 0.907
Se 4i 0.102 0.000 0.079
Se 2b 0.000 0.500 0.000
N 4f 0.250 0.750 0.500
N 4i 0.189 0.000 0.690
Ba has 5 or 6 Se/N at 2.75–3.68 Å (uncounted ones from 3.25); V has 4 Se/N at 1.73–2.60 Å.
By those neighbours, the Ba polyhedra share corners and edges with one another and form a three-dimensional network; the V polyhedra share corners with one another and form chains. All the bonds between cations and anions together form a three-dimensional network.

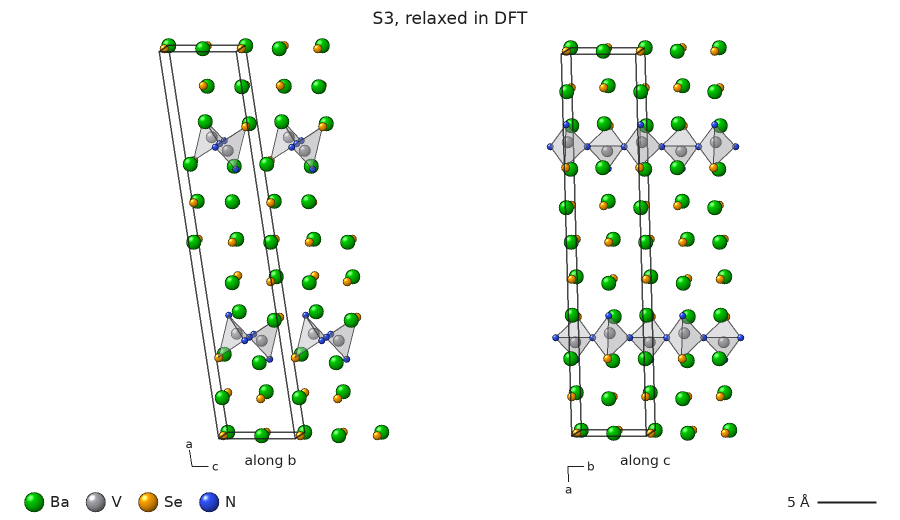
S3, relaxed in DFT, seen along b (left) and along c (right), with its conventional cell outlined. Polyhedra are drawn round V, and the bonds of Ba are left out.

Volume 29.74 Å³/atom. Energy +3.8 meV/atom above DFT's lowest, where the learned potential had +3.5 above its own lowest of these.
On the final k-mesh, 4×4×2, the largest force is 0.014 eV/Å.
The gap is 0.30 eV, and the smallest direct one 0.51 eV.
The valence top lies at D in the up spin, and is 86% V d, 4% N p and 4% Se p, 2-fold degenerate or nearly so. Its inverse masses along x, y and z, as a mean over those bands, are -0.01, 0.89 and 0.01 per electron mass.
The conduction bottom lies at Γ in the down spin, and is 60% Ba d, 22% V d, 9% Se d and 5% Se p. Its inverse masses along x, y and z are 2.19, 2.45 and 1.12 per electron mass.
The net moment's size is 2.00 μB for the 24 atoms, with N -0.13 to -0.09 and V 0.87 in the atoms' spheres.
The relaxation and the bands in r²SCAN+rVV10 took 15241 s on 16 CPU cores (Intel(R) Xeon(R) Processor).
The bands nearest the valence top, in eV from it, for the up spin:
Γ: -2.20 -2.00 -1.95 -1.84 -1.78 -1.72 -0.22 -0.19 0.35 0.43 0.61 0.72 0.77 1.19 1.34 1.58
C: -2.52 -2.43 -2.37 -2.15 -1.79 -1.77 -0.04 -0.01 0.92 1.30 1.33 1.52 1.62 1.85 2.02 2.17
C_2: -2.52 -2.43 -2.37 -2.15 -1.79 -1.77 -0.04 -0.01 0.92 1.30 1.33 1.52 1.62 1.85 2.03 2.17
Y_2: -2.17 -2.03 -1.94 -1.88 -1.81 -1.76 -0.19 -0.15 0.36 0.45 0.68 0.69 0.78 0.99 1.36 1.50
M_2: -2.34 -2.30 -2.08 -1.91 -1.83 -1.50 -0.37 -0.35 0.84 1.17 1.30 1.39 1.57 1.59 1.95 2.05
D: -2.80 -2.69 -2.58 -2.50 -1.90 -1.89 0.00 0.00 1.50 1.50 1.76 1.77 2.28 2.29 2.63 2.64
D_2: -2.80 -2.69 -2.58 -2.50 -1.90 -1.89 0.00 0.00 1.50 1.50 1.76 1.77 2.28 2.29 2.63 2.64
A: -2.30 -2.24 -2.12 -1.89 -1.80 -1.49 -0.36 -0.34 0.84 0.93 1.17 1.53 1.77 1.98 1.99 2.02
L_2: -2.77 -2.71 -2.57 -2.50 -1.90 -1.89 0.00 0.00 1.50 1.50 1.75 1.77 2.27 2.30 2.62 2.63
V_2: -2.52 -2.43 -2.37 -2.15 -1.79 -1.77 -0.03 -0.02 0.93 1.31 1.33 1.48 1.69 1.81 2.02 2.17
0.5 of the way from Γ to C: -2.42 -2.41 -2.25 -2.07 -1.86 -1.71 -0.14 -0.06 0.59 0.92 1.06 1.16 1.39 1.58 1.70 1.72
0.5 of the way from C_2 to Y_2: -2.39 -2.38 -2.27 -2.05 -1.86 -1.77 -0.14 -0.04 0.56 0.93 1.11 1.22 1.25 1.27 1.49 1.67
0.5 of the way from Y_2 to Γ: -2.18 -2.02 -1.95 -1.83 -1.83 -1.74 -0.20 -0.17 0.36 0.44 0.66 0.68 0.74 1.22 1.27 1.42
0.5 of the way from Γ to M_2: -2.28 -2.27 -1.96 -1.84 -1.82 -1.75 -0.29 -0.23 0.64 0.73 0.96 1.05 1.23 1.38 1.50 1.71
0.5 of the way from M_2 to D: -2.61 -2.46 -2.44 -2.33 -1.86 -1.76 -0.19 -0.16 1.21 1.48 1.60 1.61 1.74 1.93 2.02 2.14
0.5 of the way from D_2 to A: -2.58 -2.50 -2.41 -2.35 -1.83 -1.77 -0.18 -0.14 1.18 1.43 1.52 1.59 1.86 1.98 2.06 2.29
0.5 of the way from A to Γ: -2.25 -2.25 -1.98 -1.84 -1.79 -1.74 -0.28 -0.23 0.58 0.67 1.03 1.10 1.27 1.42 1.58 1.75
0.5 of the way from L_2 to Γ: -2.51 -2.43 -2.38 -2.29 -1.90 -1.74 -0.18 -0.07 0.93 1.14 1.18 1.50 1.64 1.64 1.80 1.90
0.5 of the way from Γ to V_2: -2.41 -2.40 -2.25 -2.06 -1.86 -1.72 -0.14 -0.06 0.58 0.90 1.04 1.13 1.34 1.55 1.65 1.73
The bands nearest the valence top, in eV from it, for the down spin:
Γ: -2.23 -2.20 -2.19 -2.05 -1.95 -1.92 -1.87 -1.74 0.30 0.42 0.48 0.77 1.03 1.11 1.32 1.44
C: -2.56 -2.52 -2.52 -2.43 -2.35 -2.15 -1.90 -1.88 0.93 1.15 1.23 1.43 1.67 2.07 2.20 2.31
C_2: -2.56 -2.52 -2.52 -2.43 -2.35 -2.15 -1.90 -1.88 0.93 1.15 1.23 1.43 1.67 2.07 2.20 2.31
Y_2: -2.25 -2.24 -2.17 -2.08 -1.98 -1.94 -1.91 -1.76 0.45 0.49 0.58 0.75 0.79 0.87 1.18 1.50
M_2: -2.48 -2.37 -2.32 -2.26 -2.17 -1.93 -1.91 -1.62 0.87 0.99 1.34 1.35 1.41 1.61 1.63 2.14
D: -2.83 -2.78 -2.77 -2.56 -2.53 -2.46 -2.02 -2.01 1.44 1.45 1.87 1.88 2.33 2.37 2.67 2.70
D_2: -2.83 -2.78 -2.77 -2.56 -2.53 -2.46 -2.02 -2.01 1.44 1.45 1.87 1.88 2.33 2.37 2.67 2.70
A: -2.46 -2.41 -2.29 -2.22 -2.21 -1.90 -1.90 -1.62 0.96 0.97 1.01 1.31 1.32 2.02 2.06 2.15
L_2: -2.84 -2.83 -2.73 -2.60 -2.49 -2.47 -2.02 -2.00 1.44 1.45 1.87 1.88 2.35 2.35 2.65 2.69
V_2: -2.56 -2.53 -2.51 -2.43 -2.35 -2.15 -1.90 -1.88 0.95 1.11 1.25 1.41 1.70 2.06 2.22 2.27
0.5 of the way from Γ to C: -2.44 -2.42 -2.41 -2.41 -2.24 -2.06 -1.98 -1.81 0.60 0.81 1.07 1.25 1.29 1.41 1.64 1.83
0.5 of the way from C_2 to Y_2: -2.40 -2.40 -2.38 -2.38 -2.27 -2.05 -1.98 -1.87 0.59 0.96 0.96 1.14 1.29 1.32 1.35 1.76
0.5 of the way from Y_2 to Γ: -2.25 -2.22 -2.18 -2.07 -1.95 -1.92 -1.91 -1.75 0.37 0.46 0.51 0.73 0.93 1.08 1.15 1.43
0.5 of the way from Γ to M_2: -2.34 -2.31 -2.27 -2.26 -2.03 -1.91 -1.86 -1.81 0.55 0.87 1.03 1.09 1.14 1.23 1.44 1.58
0.5 of the way from M_2 to D: -2.73 -2.71 -2.50 -2.47 -2.44 -2.33 -1.96 -1.89 1.15 1.17 1.60 1.76 1.86 1.95 2.00 2.24
0.5 of the way from D_2 to A: -2.72 -2.64 -2.50 -2.45 -2.41 -2.34 -1.93 -1.90 1.17 1.22 1.45 1.67 1.81 2.15 2.25 2.31
0.5 of the way from A to Γ: -2.34 -2.32 -2.24 -2.24 -2.04 -1.88 -1.86 -1.80 0.50 0.76 1.05 1.17 1.20 1.36 1.43 1.74
0.5 of the way from L_2 to Γ: -2.60 -2.52 -2.48 -2.43 -2.38 -2.28 -2.02 -1.84 0.91 1.01 1.31 1.43 1.53 1.67 1.79 1.96
0.5 of the way from Γ to V_2: -2.42 -2.41 -2.40 -2.39 -2.24 -2.06 -1.99 -1.82 0.59 0.81 1.03 1.22 1.28 1.36 1.60 1.82
The density of states per eV and atom, smeared by 0.1 eV, against the energy in eV from the valence top. An orbital's share counts only what lies in the atoms' spheres. Energies with no states are left out. Columns: total, N p, V d, Se p, Ba p, Ba d, up, down.
-5.0: 0.01 0.00 0.00 0.00 0.00 0.00 0.01 0.00
-4.8: 0.10 0.04 0.01 0.01 0.00 0.00 0.09 0.02
-4.6: 0.27 0.09 0.03 0.02 0.00 0.00 0.14 0.13
-4.4: 0.31 0.10 0.06 0.02 0.00 0.00 0.18 0.13
-4.2: 0.52 0.15 0.09 0.05 0.01 0.00 0.28 0.24
-4.0: 0.79 0.18 0.09 0.11 0.01 0.01 0.41 0.39
-3.8: 0.87 0.11 0.07 0.21 0.01 0.01 0.43 0.44
-3.6: 1.00 0.08 0.05 0.29 0.01 0.01 0.48 0.52
-3.4: 1.10 0.09 0.05 0.32 0.02 0.02 0.55 0.55
-3.2: 1.34 0.17 0.08 0.36 0.03 0.02 0.68 0.66
-3.0: 1.85 0.24 0.09 0.52 0.04 0.04 0.91 0.94
-2.8: 2.36 0.21 0.07 0.77 0.07 0.04 1.16 1.20
-2.6: 1.64 0.16 0.05 0.54 0.05 0.02 0.82 0.82
-2.4: 1.27 0.10 0.03 0.46 0.04 0.02 0.60 0.67
-2.2: 0.51 0.03 0.01 0.20 0.02 0.01 0.23 0.28
-2.0: 0.48 0.15 0.00 0.09 0.01 0.01 0.18 0.30
-1.8: 0.50 0.17 0.01 0.08 0.01 0.01 0.31 0.20
-1.6: 0.08 0.03 0.00 0.01 0.00 0.00 0.06 0.02
-1.4: 0.01 0.00 0.00 0.00 0.00 0.00 0.01 0.00
-0.4: 0.04 0.00 0.03 0.00 0.00 0.00 0.04 0.00
-0.2: 0.20 0.00 0.11 0.01 0.00 0.00 0.20 0.00
0.0: 0.17 0.01 0.09 0.00 0.00 0.00 0.17 0.00
0.2: 0.02 0.00 0.01 0.00 0.00 0.00 0.02 0.00
0.4: 0.06 0.00 0.00 0.00 0.00 0.01 0.03 0.03
0.6: 0.12 0.00 0.01 0.00 0.00 0.01 0.07 0.05
0.8: 0.20 0.00 0.02 0.00 0.00 0.02 0.09 0.11
1.0: 0.34 0.01 0.05 0.01 0.00 0.04 0.15 0.19
1.2: 0.48 0.01 0.09 0.01 0.00 0.05 0.22 0.26
1.4: 0.55 0.02 0.12 0.01 0.00 0.05 0.25 0.30
1.6: 0.57 0.03 0.12 0.01 0.00 0.05 0.36 0.21
1.8: 0.63 0.03 0.13 0.01 0.00 0.06 0.36 0.27
2.0: 0.70 0.03 0.15 0.02 0.00 0.07 0.39 0.30
2.2: 0.73 0.03 0.15 0.02 0.00 0.07 0.33 0.41
2.4: 0.74 0.03 0.13 0.02 0.01 0.08 0.35 0.40
2.6: 0.86 0.03 0.13 0.03 0.01 0.10 0.40 0.46
2.8: 0.96 0.03 0.11 0.03 0.01 0.12 0.48 0.48
3.0: 0.87 0.03 0.10 0.03 0.01 0.12 0.41 0.45
3.2: 0.90 0.03 0.10 0.03 0.01 0.13 0.41 0.49

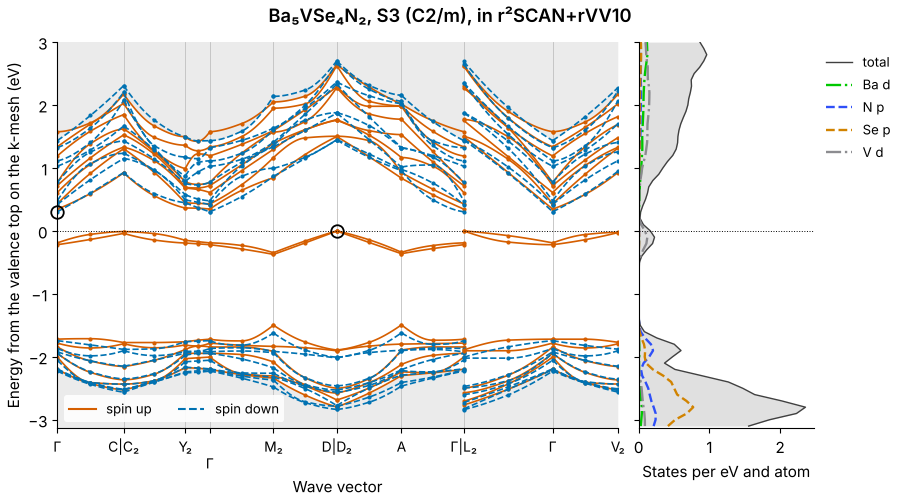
Bands and density of states of S3, in its cell of 24 atoms. The gap is 0.30 eV and indirect. The valence top lies at D with most weight on V d, and the conduction bottom at Γ with most on Ba d. Dots are calculated levels and lines join them in order of energy; only 16 bands round the valence top were kept for each spin, and any others lie in the grey areas. Rings mark the band edges.

S4, an ordered state, has 48 atoms in the cell that was calculated.
Its relaxation, from the learned potential's structure, with the volume in Å³/atom, the pressure in GPa, the largest force in eV/Å and the energy in meV/atom above the last step's:
29.180 +0.83 0.366 +25.72
29.767 -0.11 0.369 +24.46
29.664 +0.04 0.096 +22.08
29.675 +0.01 0.046 +21.95
29.683 0.00 0.015 +21.93
29.683 -0.28 0.102 +0.92
29.093 +0.66 0.102 +1.98
29.561 +0.01 0.028 0.00
Relaxed:
C2; a 9.224, b 9.224, c 33.379, α 90.0, β 92.3, γ 90.0
Ba 4c 0.252 0.151 0.496
Ba 4c 0.204 0.171 0.297
Ba 4c 0.278 0.051 0.187
Ba 4c 0.306 0.152 0.687
Ba 4c 0.489 0.331 0.895
Ba 4c 0.251 0.080 0.996
Ba 4c 0.201 0.063 0.797
Ba 4c 0.518 0.406 0.598
Ba 4c 0.518 0.826 0.098
Ba 4c 0.515 0.897 0.605
V 4c 0.445 0.303 0.764
V 4c 0.561 0.923 0.736
Se 2a 0.500 0.332 0.000
Se 4c 0.555 0.430 0.702
Se 4c 0.269 0.154 0.593
Se 4c 0.239 0.149 0.396
Se 2b 0.500 0.403 0.500
Se 4c 0.266 0.076 0.093
Se 4c 0.238 0.083 0.896
Se 2a 0.500 0.829 0.000
Se 4c 0.443 0.804 0.798
Se 2b 0.500 0.898 0.500
N 4c 0.487 0.366 0.812
N 4c 0.511 0.114 0.751
N 4c 0.751 0.855 0.749
N 4c 0.491 0.887 0.688
Ba has 6 Se/N at 2.74–3.61 Å (uncounted ones from 3.33); V has 4 Se/N at 1.73–2.61 Å.
By those neighbours, the Ba polyhedra share corners and edges with one another and form a three-dimensional network; the V polyhedra share corners with one another and form chains. All the bonds between cations and anions together form a three-dimensional network.

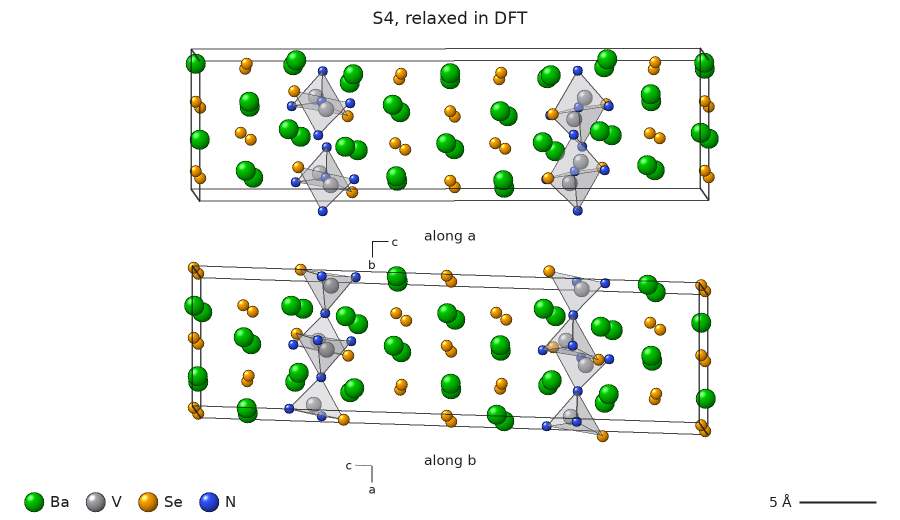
S4, relaxed in DFT, seen along a (above) and along b (below), with its conventional cell outlined. Polyhedra are drawn round V, and the bonds of Ba are left out.

Volume 29.56 Å³/atom. Energy +6.3 meV/atom above DFT's lowest, where the learned potential had +5.3 above its own lowest of these.
On the final k-mesh, 4×4×1, the largest force is 0.028 eV/Å.
The gap is 0.40 eV, and the smallest direct one 0.57 eV.
The valence top lies at k = (0.500, 0.500, 0.000) in the calculated cell's axes in the up spin, and is 85% V d, 4% N p and 4% Se p.
The conduction bottom lies at k = (0.000, 0.000, 0.000) in the calculated cell's axes in the down spin, and is 65% Ba d, 16% V d, 10% Se d and 5% Se p.
The net moment's size is 4.00 μB for the 48 atoms, with N -0.14 to -0.09 and V 0.87 to 0.89 in the atoms' spheres.
The relaxation and the bands in r²SCAN+rVV10 took 38660 s on 16 CPU cores (AMD EPYC), not counting earlier runs of it.
The density of states per eV and atom, smeared by 0.1 eV, against the energy in eV from the valence top. An orbital's share counts only what lies in the atoms' spheres. Energies with no states are left out. Columns: total, N p, V d, Se p, Ba p, Ba d, up, down.
-4.8: 0.05 0.02 0.01 0.00 0.00 0.00 0.04 0.01
-4.6: 0.22 0.07 0.02 0.02 0.00 0.00 0.13 0.09
-4.4: 0.29 0.09 0.04 0.02 0.00 0.00 0.15 0.14
-4.2: 0.42 0.13 0.08 0.03 0.00 0.00 0.23 0.19
-4.0: 0.72 0.17 0.09 0.10 0.01 0.01 0.38 0.34
-3.8: 0.92 0.15 0.08 0.19 0.01 0.01 0.46 0.47
-3.6: 1.01 0.10 0.06 0.28 0.01 0.01 0.49 0.52
-3.4: 1.09 0.09 0.05 0.32 0.02 0.02 0.54 0.55
-3.2: 1.26 0.14 0.07 0.35 0.03 0.02 0.65 0.62
-3.0: 1.73 0.23 0.09 0.47 0.04 0.03 0.85 0.88
-2.8: 2.27 0.21 0.07 0.73 0.06 0.04 1.11 1.15
-2.6: 1.80 0.16 0.05 0.61 0.06 0.03 0.90 0.90
-2.4: 1.37 0.12 0.04 0.48 0.04 0.02 0.66 0.72
-2.2: 0.67 0.04 0.01 0.26 0.02 0.01 0.32 0.36
-2.0: 0.36 0.08 0.00 0.09 0.01 0.01 0.12 0.23
-1.8: 0.60 0.21 0.01 0.09 0.01 0.01 0.31 0.30
-1.6: 0.18 0.07 0.00 0.02 0.00 0.00 0.14 0.04
-1.4: 0.02 0.01 0.00 0.00 0.00 0.00 0.01 0.00
-0.4: 0.03 0.00 0.02 0.00 0.00 0.00 0.03 0.00
-0.2: 0.19 0.00 0.11 0.01 0.00 0.00 0.19 0.00
0.0: 0.18 0.01 0.10 0.01 0.00 0.00 0.18 0.00
0.2: 0.01 0.00 0.01 0.00 0.00 0.00 0.01 0.00
0.4: 0.04 0.00 0.00 0.00 0.00 0.01 0.02 0.02
0.6: 0.12 0.00 0.01 0.00 0.00 0.01 0.07 0.05
0.8: 0.16 0.00 0.02 0.00 0.00 0.02 0.07 0.09
1.0: 0.33 0.01 0.05 0.01 0.00 0.03 0.16 0.17
1.2: 0.48 0.01 0.09 0.01 0.00 0.05 0.21 0.27
1.4: 0.56 0.02 0.12 0.01 0.00 0.05 0.28 0.29
1.6: 0.56 0.03 0.12 0.01 0.00 0.05 0.33 0.24
1.8: 0.59 0.02 0.13 0.01 0.00 0.06 0.34 0.25
2.0: 0.68 0.03 0.15 0.01 0.00 0.07 0.38 0.30
2.2: 0.69 0.03 0.15 0.02 0.00 0.07 0.33 0.36
2.4: 0.75 0.03 0.14 0.02 0.00 0.08 0.33 0.42
2.6: 0.84 0.03 0.12 0.03 0.01 0.10 0.40 0.45
2.8: 0.88 0.03 0.11 0.03 0.01 0.11 0.43 0.44
3.0: 0.92 0.03 0.10 0.03 0.01 0.12 0.45 0.46
3.2: 0.86 0.03 0.10 0.03 0.01 0.12 0.37 0.49

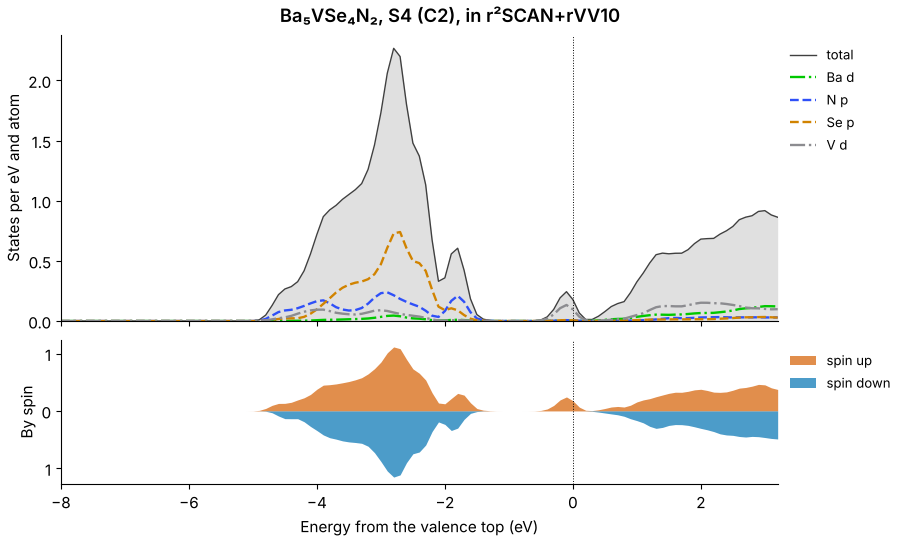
Density of states of S4, smeared by 0.1 eV. The gap on the k-mesh is 0.40 eV. The valence top has most weight on V d, and the conduction bottom on Ba d. No bands along a path were calculated for this cell of 48 atoms.

S5, an ordered state, has 48 atoms in the cell that was calculated.
Its relaxation, from the learned potential's structure, with the volume in Å³/atom, the pressure in GPa, the largest force in eV/Å and the energy in meV/atom above the last step's:
29.273 +0.51 0.359 +1.90
29.863 -0.39 0.340 +1.25
29.678 0.00 0.053 +0.02
29.674 +0.01 0.027 0.00
Relaxed:
Cc; a 34.427, b 9.245, c 9.260, α 90.0, β 104.9, γ 90.0
Ba 4a 0.823 0.001 0.408
Ba 4a 0.922 0.751 0.749
Ba 4a 0.519 0.020 0.094
Ba 4a 0.632 0.002 0.232
Ba 4a 0.718 0.247 0.557
Ba 4a 0.823 0.499 0.408
Ba 4a 0.920 0.751 0.254
Ba 4a 0.524 0.497 0.103
Ba 4a 0.635 0.563 0.223
Ba 4a 0.719 0.248 0.060
V 4a 0.592 0.305 0.385
V 4a 0.595 0.299 0.989
Se 4a 0.923 0.504 0.003
Se 4a 0.821 0.250 0.657
Se 4a 0.521 0.242 0.832
Se 4a 0.726 0.001 0.315
Se 4a 0.924 0.996 0.004
Se 4a 0.823 0.249 0.156
Se 4a 0.518 0.239 0.360
Se 4a 0.727 0.498 0.316
N 4a 0.630 0.211 0.512
N 4a 0.591 0.496 0.432
N 4a 0.593 0.281 0.185
N 4a 0.635 0.214 0.941
Ba has 4 to 7 Se/N at 2.76–3.45 Å (uncounted ones from 3.25); V has 4 Se/N at 1.73–2.63 Å.
By those neighbours, the Ba polyhedra share corners and edges with one another and form a three-dimensional network; the V polyhedra share corners with one another and form chains. All the bonds between cations and anions together form a three-dimensional network.

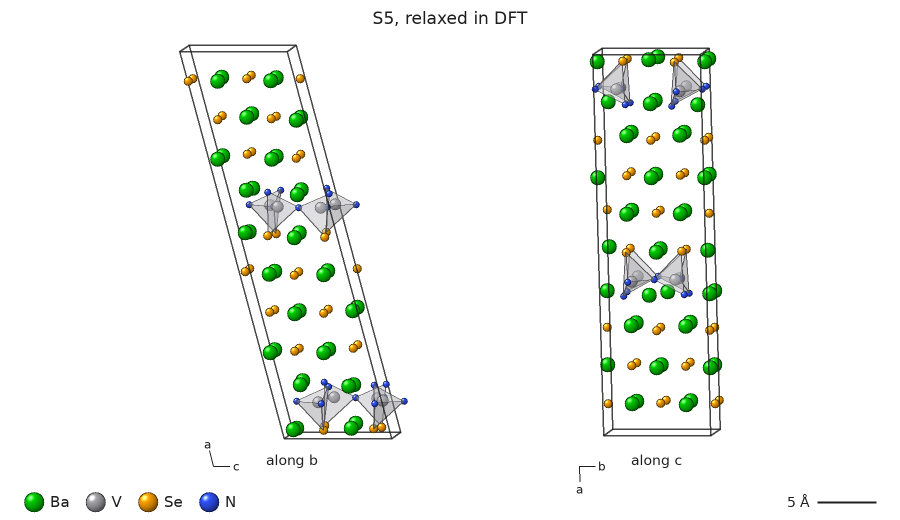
S5, relaxed in DFT, seen along b (left) and along c (right), with its conventional cell outlined. Polyhedra are drawn round V, and the bonds of Ba are left out.

Volume 29.67 Å³/atom. Energy +8.0 meV/atom above DFT's lowest, where the learned potential had +6.9 above its own lowest of these.
On the final k-mesh, 3×3×2, the largest force is 0.025 eV/Å.
The gap is 0.10 eV, and the smallest direct one 0.18 eV.
The valence top lies at k = (0.000, 0.333, 0.000) in the calculated cell's axes in the up spin, and is 73% V d, 13% N p, 5% Se p and 4% Ba d. Its inverse masses along x, y and z are 0.13, -0.01 and 0.41 per electron mass.
The conduction bottom lies at k = (0.000, 0.000, 0.500) in the calculated cell's axes in the down spin, and is 60% Ba d, 21% V d, 9% Se d and 4% N p. Its inverse masses along x, y and z are 1.13, 2.29 and 2.23 per electron mass.
The net moment's size is 4.00 μB for the 48 atoms, with N -0.12 to -0.06 and V 0.67 to 0.96 in the atoms' spheres.
The relaxation and the bands in r²SCAN+rVV10 took 16007 s on 16 CPU cores (AMD EPYC).
The density of states per eV and atom, smeared by 0.1 eV, against the energy in eV from the valence top. An orbital's share counts only what lies in the atoms' spheres. Energies with no states are left out. Columns: total, N p, V d, Se p, Ba p, Ba d, up, down.
-5.2: 0.01 0.00 0.00 0.00 0.00 0.00 0.01 0.00
-5.0: 0.14 0.05 0.02 0.01 0.00 0.00 0.11 0.02
-4.8: 0.28 0.10 0.04 0.02 0.00 0.00 0.14 0.14
-4.6: 0.52 0.16 0.09 0.04 0.00 0.00 0.32 0.20
-4.4: 0.65 0.19 0.10 0.06 0.01 0.01 0.29 0.36
-4.2: 0.58 0.11 0.06 0.10 0.01 0.01 0.27 0.31
-4.0: 0.83 0.09 0.06 0.21 0.01 0.01 0.45 0.39
-3.8: 1.14 0.11 0.07 0.31 0.02 0.02 0.56 0.58
-3.6: 1.12 0.09 0.06 0.33 0.02 0.02 0.55 0.56
-3.4: 1.32 0.12 0.06 0.41 0.03 0.02 0.67 0.65
-3.2: 1.89 0.18 0.07 0.59 0.05 0.04 0.93 0.96
-3.0: 2.19 0.22 0.06 0.70 0.07 0.04 1.07 1.12
-2.8: 1.84 0.17 0.04 0.62 0.06 0.03 0.90 0.94
-2.6: 1.22 0.14 0.03 0.40 0.04 0.02 0.59 0.63
-2.4: 0.61 0.11 0.01 0.17 0.02 0.01 0.29 0.32
-2.2: 0.38 0.11 0.01 0.07 0.01 0.01 0.19 0.19
-2.0: 0.21 0.09 0.01 0.02 0.00 0.00 0.11 0.10
-1.8: 0.05 0.02 0.00 0.00 0.00 0.00 0.03 0.02
-0.6: 0.03 0.00 0.02 0.00 0.00 0.00 0.03 0.00
-0.4: 0.12 0.00 0.07 0.00 0.00 0.00 0.12 0.00
-0.2: 0.14 0.01 0.07 0.00 0.00 0.00 0.14 0.00
0.0: 0.13 0.01 0.06 0.00 0.00 0.00 0.12 0.00
0.2: 0.05 0.00 0.01 0.00 0.00 0.01 0.03 0.02
0.4: 0.14 0.00 0.02 0.00 0.00 0.02 0.07 0.07
0.6: 0.28 0.01 0.04 0.01 0.00 0.03 0.15 0.13
0.8: 0.43 0.01 0.09 0.01 0.00 0.04 0.21 0.21
1.0: 0.42 0.01 0.08 0.01 0.00 0.04 0.18 0.24
1.2: 0.56 0.02 0.09 0.01 0.00 0.06 0.25 0.31
1.4: 0.59 0.02 0.10 0.02 0.00 0.06 0.30 0.29
1.6: 0.63 0.03 0.13 0.02 0.00 0.06 0.35 0.28
1.8: 0.74 0.03 0.16 0.02 0.01 0.08 0.42 0.32
2.0: 0.83 0.03 0.16 0.02 0.01 0.09 0.45 0.38
2.2: 0.84 0.03 0.15 0.02 0.01 0.09 0.41 0.43
2.4: 0.93 0.03 0.13 0.03 0.01 0.12 0.44 0.49
2.6: 0.87 0.03 0.11 0.03 0.01 0.11 0.40 0.46
2.8: 0.81 0.03 0.10 0.03 0.01 0.11 0.37 0.44
3.0: 0.82 0.03 0.10 0.03 0.01 0.12 0.38 0.44
3.2: 0.82 0.03 0.08 0.03 0.01 0.13 0.39 0.44

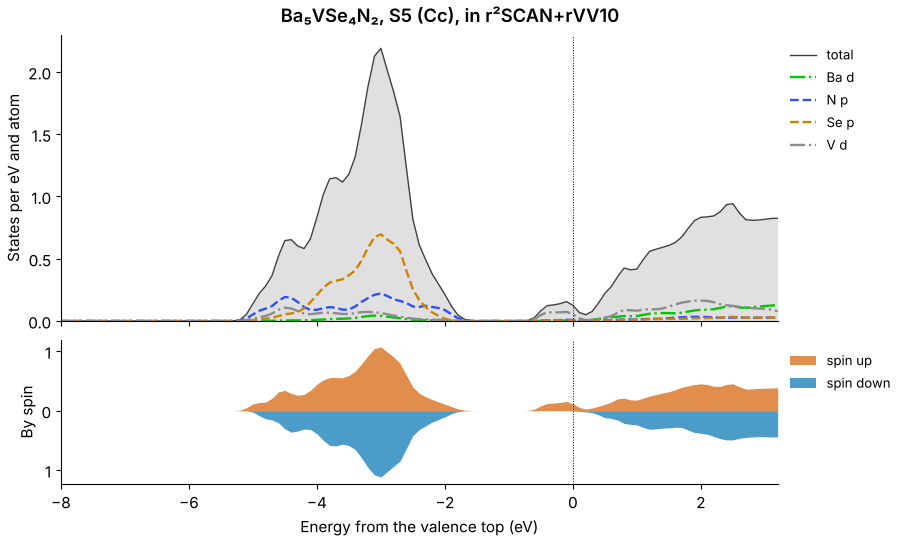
Density of states of S5, smeared by 0.1 eV. The gap on the k-mesh is 0.10 eV. The valence top has most weight on V d, and the conduction bottom on Ba d. No bands along a path were calculated for this cell of 48 atoms.

S6, an ordered state, has 48 atoms in the cell that was calculated.
Its relaxation, from the learned potential's structure, with the volume in Å³/atom, the pressure in GPa, the largest force in eV/Å and the energy in meV/atom above the last step's:
29.467 +0.81 0.407 +3.72
30.061 -0.11 0.410 +2.63
29.987 -0.04 0.193 +0.48
29.924 +0.03 0.139 +0.22
29.949 0.00 0.023 0.00
29.949 -0.27 0.101 -20.03
29.354 +0.64 0.109 -18.96
29.837 +0.01 0.046 -20.94
29.828 +0.03 0.049 -20.94
29.836 +0.07 0.013 -20.99
29.836 +0.30 0.099 +0.95
30.436 -0.56 0.099 +1.88
29.930 +0.02 0.090 +0.08
29.957 -0.02 0.066 +0.07
29.947 0.00 0.017 0.00
The relaxation didn't finish. Its last structure:
P1; a 6.449, b 6.733, c 33.104, α 90.1, β 90.0, γ 90.0
Ba 0.955 0.034 0.505
Ba 0.954 0.893 0.792
Ba 0.455 0.043 0.620
Ba 0.458 0.540 0.507
Ba 0.456 0.402 0.009
Ba 0.913 0.315 0.717
Ba 0.458 0.395 0.813
Ba 0.412 0.624 0.695
Ba 0.960 0.537 0.598
Ba 0.957 0.398 0.906
Ba 0.956 0.896 0.000
Ba 0.952 0.073 0.302
Ba 0.974 0.870 0.192
Ba 0.458 0.904 0.111
Ba 0.455 0.047 0.411
Ba 0.455 0.899 0.905
Ba 0.474 0.559 0.317
Ba 0.452 0.357 0.209
Ba 0.955 0.386 0.103
Ba 0.959 0.532 0.398
V 0.448 0.061 0.728
V 0.948 0.878 0.682
V 0.457 0.848 0.242
V 0.957 0.583 0.268
Se 0.455 0.039 0.511
Se 0.452 0.895 0.799
Se 0.953 0.035 0.610
Se 0.955 0.899 0.898
Se 0.958 0.534 0.499
Se 0.960 0.411 0.809
Se 0.462 0.522 0.604
Se 0.457 0.398 0.911
Se 0.456 0.903 0.005
Se 0.452 0.089 0.303
Se 0.957 0.887 0.097
Se 0.955 0.029 0.402
Se 0.956 0.394 0.006
Se 0.952 0.337 0.208
Se 0.455 0.409 0.111
Se 0.458 0.548 0.411
N 0.187 0.985 0.706
N 0.484 0.310 0.736
N 0.687 0.957 0.703
N 0.985 0.629 0.675
N 0.212 0.709 0.256
N 0.437 0.953 0.194
N 0.713 0.722 0.254
N 0.937 0.478 0.315
Ba has 5 or 6 Se/N at 2.56–3.63 Å (uncounted ones from 3.32); V has 4 Se/N at 1.71–2.61 Å.
By those neighbours, the Ba polyhedra share corners and edges with one another and form a three-dimensional network; the V polyhedra share corners with one another and form chains. All the bonds between cations and anions together form a three-dimensional network.

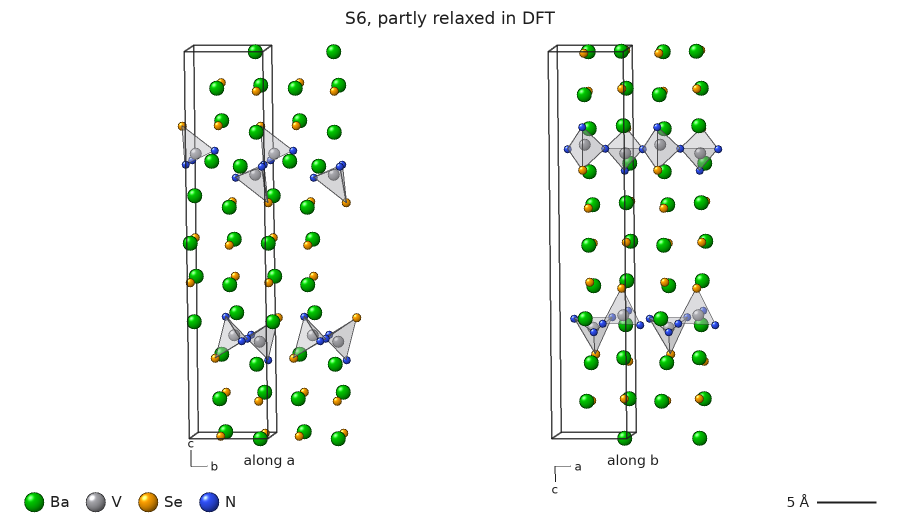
S6, partly relaxed in DFT, seen along a (left) and along b (right), with its conventional cell outlined. Polyhedra are drawn round V, and the bonds of Ba are left out.

Volume 29.95 Å³/atom. Energy +5.7 meV/atom above DFT's lowest, where the learned potential had +7.0 above its own lowest of these.
On the final k-mesh, 4×4×1, the largest force is 0.106 eV/Å.
The gap is 0.35 eV, and the smallest direct one 0.54 eV.
The valence top lies at k = (0.500, 0.500, 0.000) in the calculated cell's axes in the up spin, and is 86% V d, 4% N p and 4% Se p. Its inverse masses along x, y and z are 0.08, 0.00 and 0.01 per electron mass.
The conduction bottom lies at k = (0.000, 0.000, 0.000) in the calculated cell's axes in the down spin, and is 70% Ba d, 14% V d and 12% Se d. Its inverse masses along x, y and z are 2.40, 2.62 and -0.14 per electron mass.
The net moment's size is 4.00 μB for the 48 atoms, with N -0.13 to -0.09 and V 0.86 to 0.90 in the atoms' spheres.
The relaxation and the bands in r²SCAN+rVV10 took 30902 s on 16 CPU cores (Intel(R) Xeon(R) Processor @ 2.80GHz), not counting earlier runs of it.
The density of states per eV and atom, smeared by 0.1 eV, against the energy in eV from the valence top. An orbital's share counts only what lies in the atoms' spheres. Energies with no states are left out. Columns: total, N p, V d, Se p, Ba p, Ba d, up, down.
-5.0: 0.01 0.00 0.00 0.00 0.00 0.00 0.01 0.00
-4.8: 0.13 0.05 0.01 0.01 0.00 0.00 0.10 0.03
-4.6: 0.29 0.10 0.04 0.02 0.00 0.00 0.16 0.13
-4.4: 0.35 0.12 0.07 0.02 0.00 0.00 0.18 0.17
-4.2: 0.51 0.14 0.08 0.05 0.01 0.00 0.28 0.23
-4.0: 0.85 0.18 0.10 0.13 0.01 0.01 0.45 0.40
-3.8: 0.97 0.14 0.08 0.22 0.01 0.01 0.47 0.50
-3.6: 1.12 0.15 0.08 0.27 0.02 0.02 0.55 0.58
-3.4: 1.23 0.15 0.07 0.32 0.02 0.02 0.60 0.63
-3.2: 1.38 0.18 0.07 0.37 0.03 0.02 0.68 0.70
-3.0: 1.86 0.20 0.07 0.56 0.04 0.04 0.92 0.94
-2.8: 2.09 0.14 0.05 0.73 0.06 0.04 1.03 1.06
-2.6: 1.72 0.11 0.03 0.63 0.05 0.03 0.85 0.87
-2.4: 1.08 0.07 0.02 0.41 0.03 0.01 0.52 0.56
-2.2: 0.59 0.09 0.01 0.19 0.02 0.01 0.24 0.35
-2.0: 0.57 0.18 0.01 0.11 0.01 0.01 0.29 0.29
-1.8: 0.23 0.09 0.00 0.03 0.00 0.00 0.16 0.07
-1.6: 0.02 0.01 0.00 0.00 0.00 0.00 0.02 0.01
-0.4: 0.08 0.00 0.04 0.00 0.00 0.00 0.08 0.00
-0.2: 0.17 0.00 0.10 0.01 0.00 0.00 0.17 0.00
0.0: 0.15 0.00 0.08 0.00 0.00 0.00 0.15 0.00
0.2: 0.01 0.00 0.01 0.00 0.00 0.00 0.01 0.00
0.4: 0.05 0.00 0.00 0.00 0.00 0.01 0.03 0.02
0.6: 0.12 0.00 0.01 0.00 0.00 0.01 0.06 0.06
0.8: 0.19 0.00 0.03 0.00 0.00 0.02 0.09 0.10
1.0: 0.39 0.01 0.06 0.01 0.00 0.04 0.17 0.22
1.2: 0.51 0.01 0.10 0.01 0.00 0.05 0.22 0.29
1.4: 0.58 0.02 0.12 0.01 0.00 0.06 0.31 0.26
1.6: 0.68 0.03 0.15 0.02 0.00 0.06 0.42 0.26
1.8: 0.70 0.03 0.16 0.02 0.00 0.07 0.40 0.30
2.0: 0.73 0.03 0.16 0.02 0.00 0.07 0.37 0.37
2.2: 0.74 0.03 0.14 0.02 0.01 0.08 0.34 0.40
2.4: 0.80 0.03 0.12 0.02 0.01 0.09 0.37 0.43
2.6: 0.91 0.03 0.12 0.03 0.01 0.11 0.43 0.48
2.8: 0.91 0.03 0.10 0.03 0.01 0.12 0.45 0.46
3.0: 0.80 0.03 0.09 0.03 0.01 0.11 0.38 0.42
3.2: 0.85 0.03 0.09 0.03 0.01 0.12 0.40 0.45

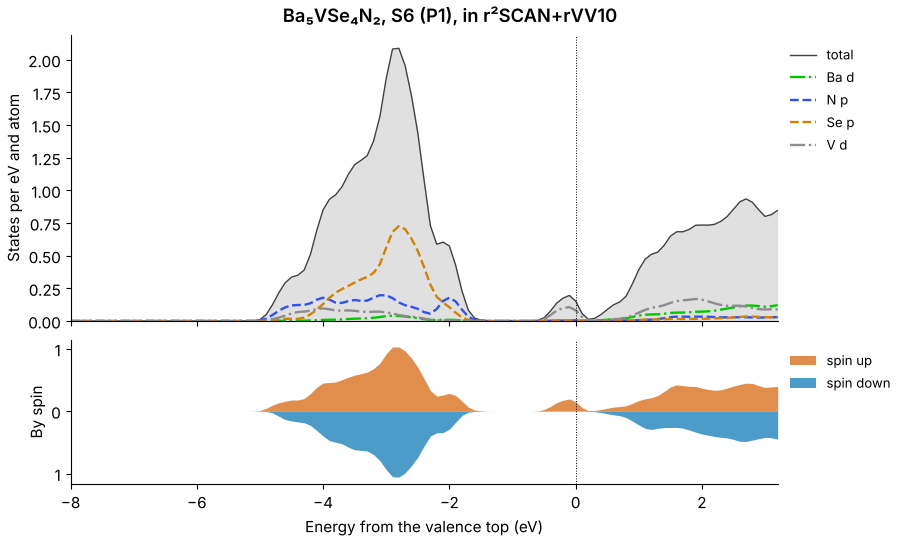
Density of states of S6, smeared by 0.1 eV. The gap on the k-mesh is 0.35 eV. The valence top has most weight on V d, and the conduction bottom on Ba d. No bands along a path were calculated for this cell of 48 atoms.

S7, an ordered state, has 48 atoms in the cell that was calculated.
Its relaxation, from the learned potential's structure, with the volume in Å³/atom, the pressure in GPa, the largest force in eV/Å and the energy in meV/atom above the last step's:
29.284 +0.83 0.447 +26.06
29.874 -0.11 0.445 +24.71
29.789 +0.02 0.117 +22.40
29.790 +0.02 0.045 +22.27
29.789 +0.01 0.030 +22.23
29.789 -0.26 0.118 +1.08
29.197 +0.66 0.124 +2.17
29.667 +0.02 0.051 +0.05
29.662 +0.02 0.042 +0.04
29.668 +0.01 0.015 0.00
Relaxed:
P1; a 6.420, b 6.655, c 33.348, α 88.3, β 89.5, γ 90.0
Ba 0.965 0.020 0.499
Ba 0.992 0.957 0.801
Ba 0.948 0.039 0.690
Ba 0.460 0.005 0.604
Ba 0.490 0.983 0.902
Ba 0.465 0.523 0.503
Ba 0.493 0.521 0.803
Ba 0.447 0.446 0.692
Ba 0.960 0.509 0.604
Ba 0.990 0.463 0.902
Ba 0.987 0.954 0.998
Ba 0.972 0.091 0.298
Ba 0.991 0.905 0.189
Ba 0.483 0.948 0.107
Ba 0.468 0.044 0.404
Ba 0.486 0.463 0.003
Ba 0.486 0.577 0.313
Ba 0.476 0.390 0.203
Ba 0.982 0.434 0.099
Ba 0.971 0.532 0.396
V 0.447 0.893 0.730
V 0.947 0.587 0.731
V 0.478 0.875 0.237
V 0.977 0.605 0.264
Se 0.465 0.025 0.501
Se 0.492 0.029 0.803
Se 0.961 0.006 0.596
Se 0.991 0.961 0.899
Se 0.965 0.519 0.500
Se 0.993 0.448 0.804
Se 0.461 0.510 0.599
Se 0.491 0.485 0.902
Se 0.487 0.965 0.001
Se 0.472 0.108 0.298
Se 0.983 0.935 0.094
Se 0.969 0.030 0.397
Se 0.987 0.453 0.001
Se 0.976 0.375 0.202
Se 0.481 0.450 0.104
Se 0.469 0.544 0.407
N 0.205 0.754 0.735
N 0.465 0.051 0.688
N 0.706 0.728 0.735
N 0.966 0.436 0.690
N 0.231 0.736 0.251
N 0.467 0.984 0.190
N 0.731 0.745 0.250
N 0.961 0.497 0.311
Ba has 5 to 7 Se/N at 2.64–3.68 Å (uncounted ones from 3.31); V has 4 Se/N at 1.72–2.62 Å.
By those neighbours, the Ba polyhedra share corners, edges and faces with one another and form a three-dimensional network; the V polyhedra share corners with one another and form chains. All the bonds between cations and anions together form a three-dimensional network.

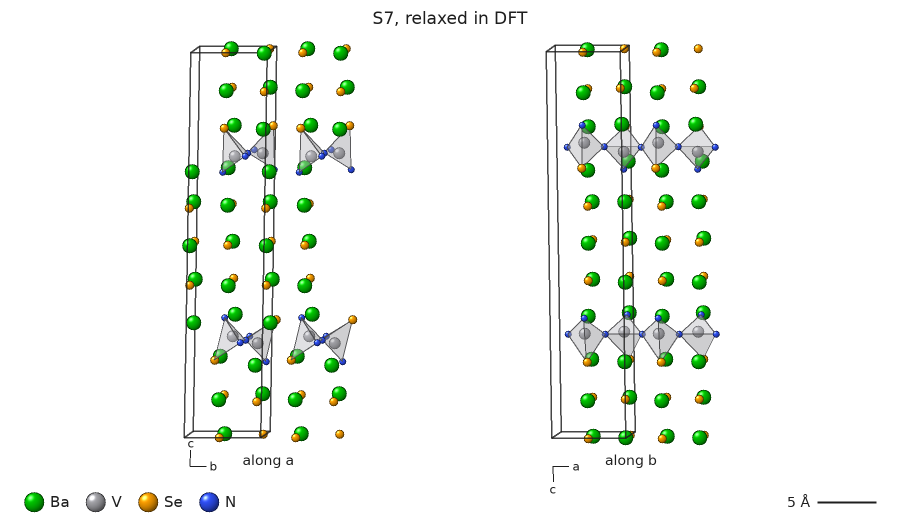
S7, relaxed in DFT, seen along a (left) and along b (right), with its conventional cell outlined. Polyhedra are drawn round V, and the bonds of Ba are left out.

Volume 29.67 Å³/atom. Energy +9.6 meV/atom above DFT's lowest, where the learned potential had +7.1 above its own lowest of these.
On the final k-mesh, 4×4×1, the largest force is 0.014 eV/Å.
The gap is 0.26 eV, and the smallest direct one 0.38 eV.
The valence top lies at k = (0.500, 0.500, 0.000) in the calculated cell's axes in the up spin, and is 86% V d, 4% N p and 4% Se p.
The conduction bottom lies at k = (0.000, 0.000, 0.000) in the calculated cell's axes in the down spin, and is 59% Ba d, 23% V d, 9% Se d, 3% Se p and 3% N p.
The net moment's size is 4.00 μB for the 48 atoms, with N -0.13 to -0.08 and V 0.79 to 0.88 in the atoms' spheres.
The relaxation and the bands in r²SCAN+rVV10 took 39126 s on 16 CPU cores (AMD EPYC), not counting earlier runs of it.
The density of states per eV and atom, smeared by 0.1 eV, against the energy in eV from the valence top. An orbital's share counts only what lies in the atoms' spheres. Energies with no states are left out. Columns: total, N p, V d, Se p, Ba p, Ba d, up, down.
-5.0: 0.01 0.01 0.00 0.00 0.00 0.00 0.01 0.00
-4.8: 0.13 0.05 0.02 0.01 0.00 0.00 0.10 0.03
-4.6: 0.26 0.09 0.04 0.02 0.00 0.00 0.14 0.12
-4.4: 0.39 0.13 0.07 0.03 0.00 0.00 0.24 0.15
-4.2: 0.59 0.17 0.09 0.06 0.01 0.00 0.29 0.30
-4.0: 0.74 0.16 0.08 0.11 0.01 0.01 0.36 0.38
-3.8: 0.81 0.10 0.06 0.19 0.01 0.01 0.41 0.40
-3.6: 1.02 0.09 0.06 0.28 0.01 0.01 0.50 0.52
-3.4: 1.15 0.11 0.06 0.33 0.02 0.02 0.59 0.56
-3.2: 1.39 0.16 0.07 0.39 0.03 0.02 0.69 0.70
-3.0: 1.86 0.20 0.07 0.56 0.04 0.04 0.91 0.95
-2.8: 2.22 0.21 0.06 0.73 0.06 0.04 1.09 1.13
-2.6: 1.83 0.18 0.05 0.60 0.06 0.03 0.90 0.92
-2.4: 1.13 0.11 0.03 0.39 0.03 0.02 0.54 0.59
-2.2: 0.56 0.07 0.01 0.19 0.02 0.01 0.28 0.28
-2.0: 0.56 0.15 0.01 0.11 0.01 0.01 0.24 0.32
-1.8: 0.31 0.10 0.00 0.05 0.01 0.00 0.18 0.12
-1.6: 0.04 0.01 0.00 0.01 0.00 0.00 0.03 0.01
-0.6: 0.01 0.00 0.00 0.00 0.00 0.00 0.01 0.00
-0.4: 0.06 0.00 0.04 0.00 0.00 0.00 0.06 0.00
-0.2: 0.18 0.01 0.09 0.01 0.00 0.00 0.18 0.00
0.0: 0.16 0.01 0.08 0.01 0.00 0.00 0.16 0.00
0.2: 0.02 0.00 0.01 0.00 0.00 0.00 0.01 0.01
0.4: 0.07 0.00 0.01 0.00 0.00 0.01 0.04 0.03
0.6: 0.14 0.00 0.02 0.00 0.00 0.01 0.08 0.05
0.8: 0.25 0.01 0.04 0.00 0.00 0.02 0.12 0.13
1.0: 0.36 0.01 0.06 0.01 0.00 0.04 0.16 0.20
1.2: 0.52 0.01 0.11 0.01 0.00 0.05 0.24 0.28
1.4: 0.54 0.02 0.11 0.01 0.00 0.05 0.24 0.31
1.6: 0.57 0.02 0.12 0.01 0.00 0.06 0.32 0.26
1.8: 0.64 0.03 0.14 0.02 0.00 0.06 0.37 0.28
2.0: 0.69 0.03 0.15 0.02 0.00 0.07 0.39 0.30
2.2: 0.74 0.03 0.15 0.02 0.01 0.08 0.34 0.39
2.4: 0.81 0.03 0.15 0.02 0.01 0.09 0.38 0.44
2.6: 0.88 0.03 0.12 0.03 0.01 0.11 0.42 0.46
2.8: 0.92 0.03 0.11 0.03 0.01 0.12 0.44 0.48
3.0: 0.86 0.03 0.10 0.03 0.01 0.12 0.41 0.45
3.2: 0.83 0.03 0.09 0.03 0.01 0.12 0.38 0.45

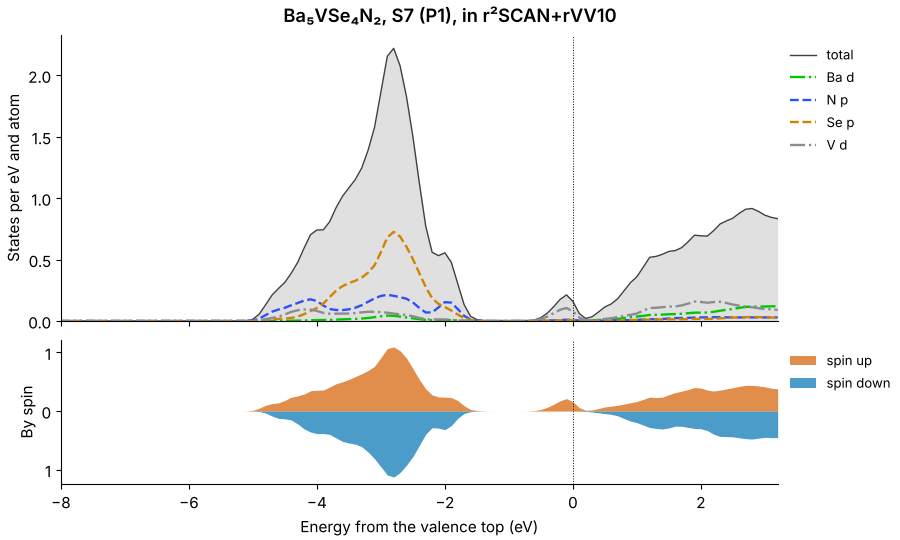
Density of states of S7, smeared by 0.1 eV. The gap on the k-mesh is 0.26 eV. The valence top has most weight on V d, and the conduction bottom on Ba d. No bands along a path were calculated for this cell of 48 atoms.

S8, an ordered state, has 48 atoms in the cell that was calculated.
Its relaxation, from the learned potential's structure, with the volume in Å³/atom, the pressure in GPa, the largest force in eV/Å and the energy in meV/atom above the last step's:
29.426 +0.54 0.399 +1.96
30.018 -0.36 0.407 +1.25
29.851 -0.01 0.076 +0.04
29.842 +0.04 0.051 +0.01
29.856 0.00 0.015 0.00
Relaxed:
P1; a 9.252, b 9.255, c 17.739, α 103.4, β 103.7, γ 90.0
Ba 0.317 0.903 0.652
Ba 0.153 0.732 0.832
Ba 0.489 0.074 0.052
Ba 0.664 0.241 0.263
Ba 0.975 0.061 0.436
Ba 0.316 0.401 0.646
Ba 0.655 0.739 0.844
Ba 0.505 0.582 0.045
Ba 0.634 0.810 0.262
Ba 0.481 0.069 0.463
Ba 0.818 0.402 0.649
Ba 0.661 0.241 0.851
Ba 0.004 0.589 0.049
Ba 0.146 0.687 0.276
Ba 0.475 0.557 0.438
Ba 0.818 0.900 0.646
Ba 0.158 0.242 0.848
Ba 0.000 0.058 0.037
Ba 0.146 0.238 0.256
Ba 0.969 0.556 0.436
V 0.406 0.503 0.197
V 0.806 0.506 0.194
V 0.910 0.896 0.188
V 0.292 0.875 0.163
Se 0.908 0.491 0.849
Se 0.067 0.153 0.649
Se 0.762 0.324 0.053
Se 0.233 0.822 0.460
Se 0.907 0.988 0.843
Se 0.569 0.153 0.652
Se 0.250 0.333 0.062
Se 0.231 0.310 0.449
Se 0.408 0.994 0.851
Se 0.566 0.651 0.646
Se 0.241 0.813 0.015
Se 0.726 0.310 0.453
Se 0.409 0.486 0.845
Se 0.063 0.646 0.638
Se 0.741 0.838 0.038
Se 0.726 0.819 0.450
N 0.352 0.461 0.277
N 0.345 0.688 0.181
N 0.605 0.495 0.200
N 0.931 0.447 0.270
N 0.861 0.687 0.187
N 0.865 0.022 0.267
N 0.103 0.921 0.180
N 0.438 0.010 0.197
Ba has 4 to 7 Se/N at 2.71–3.57 Å (uncounted ones from 3.35); V has 4 Se/N at 1.73–2.68 Å.
By those neighbours, the Ba polyhedra share corners and edges with one another and form a three-dimensional network; the V polyhedra share corners with one another and form chains. All the bonds between cations and anions together form a three-dimensional network.

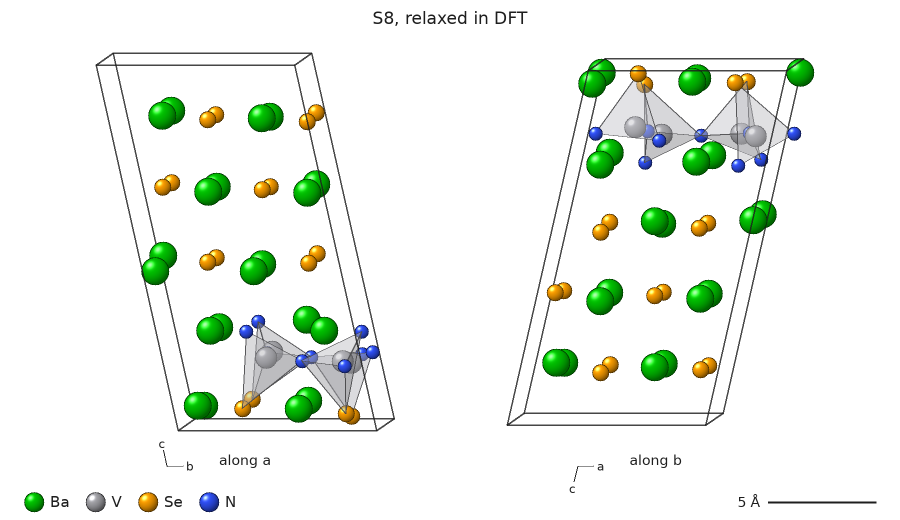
S8, relaxed in DFT, seen along a (left) and along b (right), with its conventional cell outlined. Polyhedra are drawn round V, and the bonds of Ba are left out.

Volume 29.86 Å³/atom. Energy +7.1 meV/atom above DFT's lowest, where the learned potential had +7.1 above its own lowest of these.
On the final k-mesh, 3×3×2, the largest force is 0.023 eV/Å.
The gap is 0.12 eV, and the smallest direct one 0.13 eV.
The valence top lies at k = (0.000, 0.000, 0.500) in the calculated cell's axes in the up spin, and is 73% V d, 11% N p, 6% Se p and 4% Ba d. Its inverse masses along x, y and z are 0.20, 0.04 and 0.46 per electron mass.
The conduction bottom lies at k = (0.000, 0.000, 0.000) in the calculated cell's axes in the up spin, and is 72% Ba d, 13% V d and 12% Se d. Its inverse masses along x, y and z are 3.11, 2.92 and 0.30 per electron mass.
The net moment's size is 4.00 μB for the 48 atoms, with N -0.14 to -0.05 and V 0.65 to 1.05 in the atoms' spheres.
The relaxation and the bands in r²SCAN+rVV10 took 32057 s on 16 CPU cores (Intel(R) Xeon(R) Processor).
The density of states per eV and atom, smeared by 0.1 eV, against the energy in eV from the valence top. An orbital's share counts only what lies in the atoms' spheres. Energies with no states are left out. Columns: total, N p, V d, Se p, Ba p, Ba d, up, down.
-5.2: 0.01 0.00 0.00 0.00 0.00 0.00 0.01 0.00
-5.0: 0.12 0.05 0.02 0.01 0.00 0.00 0.10 0.02
-4.8: 0.28 0.10 0.04 0.02 0.00 0.00 0.15 0.13
-4.6: 0.50 0.16 0.09 0.04 0.00 0.00 0.30 0.21
-4.4: 0.64 0.18 0.10 0.06 0.01 0.01 0.29 0.34
-4.2: 0.62 0.12 0.06 0.11 0.01 0.01 0.30 0.32
-4.0: 0.83 0.09 0.06 0.21 0.01 0.01 0.44 0.40
-3.8: 1.17 0.11 0.06 0.32 0.02 0.02 0.58 0.60
-3.6: 1.12 0.10 0.06 0.33 0.02 0.02 0.56 0.56
-3.4: 1.38 0.13 0.07 0.42 0.03 0.03 0.69 0.69
-3.2: 1.95 0.17 0.07 0.63 0.05 0.04 0.96 0.99
-3.0: 2.13 0.20 0.06 0.69 0.07 0.04 1.05 1.08
-2.8: 1.87 0.19 0.05 0.62 0.06 0.03 0.92 0.95
-2.6: 1.16 0.15 0.03 0.37 0.03 0.02 0.56 0.60
-2.4: 0.56 0.11 0.02 0.15 0.01 0.01 0.27 0.29
-2.2: 0.36 0.11 0.01 0.06 0.01 0.01 0.18 0.18
-2.0: 0.21 0.09 0.01 0.02 0.00 0.00 0.11 0.10
-1.8: 0.07 0.03 0.00 0.00 0.00 0.00 0.04 0.03
-1.6: 0.01 0.00 0.00 0.00 0.00 0.00 0.00 0.00
-0.6: 0.03 0.00 0.01 0.00 0.00 0.00 0.03 0.00
-0.4: 0.14 0.01 0.08 0.00 0.00 0.00 0.14 0.00
-0.2: 0.15 0.01 0.08 0.00 0.00 0.00 0.15 0.00
0.0: 0.10 0.01 0.04 0.00 0.00 0.00 0.09 0.00
0.2: 0.04 0.00 0.01 0.00 0.00 0.00 0.02 0.02
0.4: 0.12 0.00 0.01 0.00 0.00 0.01 0.06 0.05
0.6: 0.29 0.01 0.03 0.01 0.00 0.03 0.15 0.14
0.8: 0.38 0.01 0.07 0.01 0.00 0.04 0.18 0.20
1.0: 0.51 0.02 0.11 0.01 0.00 0.05 0.23 0.28
1.2: 0.57 0.02 0.10 0.01 0.00 0.06 0.27 0.30
1.4: 0.62 0.02 0.10 0.02 0.00 0.06 0.32 0.29
1.6: 0.67 0.03 0.14 0.02 0.00 0.07 0.35 0.32
1.8: 0.73 0.03 0.16 0.02 0.01 0.07 0.41 0.32
2.0: 0.82 0.03 0.15 0.02 0.01 0.09 0.42 0.40
2.2: 0.84 0.03 0.14 0.03 0.01 0.10 0.41 0.43
2.4: 0.93 0.03 0.12 0.03 0.01 0.12 0.43 0.50
2.6: 0.83 0.03 0.11 0.03 0.01 0.11 0.39 0.45
2.8: 0.77 0.02 0.09 0.03 0.01 0.11 0.37 0.39
3.0: 0.83 0.03 0.09 0.03 0.01 0.12 0.38 0.44
3.2: 0.87 0.03 0.08 0.03 0.01 0.14 0.42 0.46

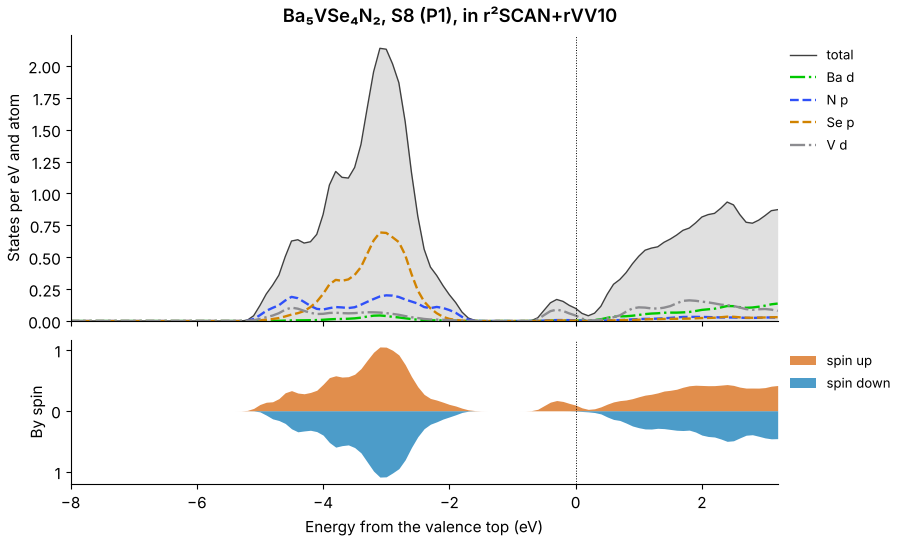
Density of states of S8, smeared by 0.1 eV. The gap on the k-mesh is 0.12 eV. The valence top has most weight on V d, and the conduction bottom on Ba d. No bands along a path were calculated for this cell of 48 atoms.

S9, an ordered state, has 48 atoms in the cell that was calculated.
Its relaxation, from the learned potential's structure, with the volume in Å³/atom, the pressure in GPa, the largest force in eV/Å and the energy in meV/atom above the last step's:
29.281 +0.84 0.364 +26.64
29.871 -0.13 0.366 +24.99
29.845 +0.02 0.098 +22.97
29.861 +0.01 0.047 +22.85
29.871 0.00 0.012 +22.83
29.871 -0.30 0.084 +0.82
29.277 +0.65 0.075 +1.48
29.675 +0.01 0.028 0.00
Relaxed:
C2; a 9.226, b 9.226, c 33.498, α 90.0, β 92.3, γ 90.0
Ba 2a 0.500 0.080 0.000
Ba 4c 0.454 0.597 0.798
Ba 4c 0.027 0.979 0.688
Ba 4c 0.554 0.078 0.188
Ba 4c 0.739 0.256 0.394
Ba 2b 0.500 0.502 0.500
Ba 4c 0.452 0.989 0.298
Ba 4c 0.268 0.831 0.097
Ba 2a 0.500 0.577 0.000
Ba 4c 0.268 0.752 0.597
Ba 2b 0.500 0.006 0.500
Ba 4c 0.765 0.825 0.106
V 4c 0.695 0.229 0.264
V 4c 0.811 0.849 0.236
Se 4c 0.748 0.755 0.501
Se 4c 0.304 0.855 0.202
Se 4c 0.518 0.081 0.095
Se 4c 0.488 0.576 0.898
Se 4c 0.252 0.828 0.999
Se 4c 0.016 0.001 0.595
Se 4c 0.487 0.009 0.398
Se 4c 0.694 0.732 0.298
N 4c 0.239 0.791 0.311
N 4c 0.761 0.040 0.251
N 4c 0.502 0.281 0.249
N 4c 0.742 0.812 0.189
Ba has 6 Se/N at 2.73–3.67 Å (uncounted ones from 3.35); V has 4 Se/N at 1.73–2.61 Å.
By those neighbours, the Ba polyhedra share corners and edges with one another and form a three-dimensional network; the V polyhedra share corners with one another and form chains. All the bonds between cations and anions together form a three-dimensional network.

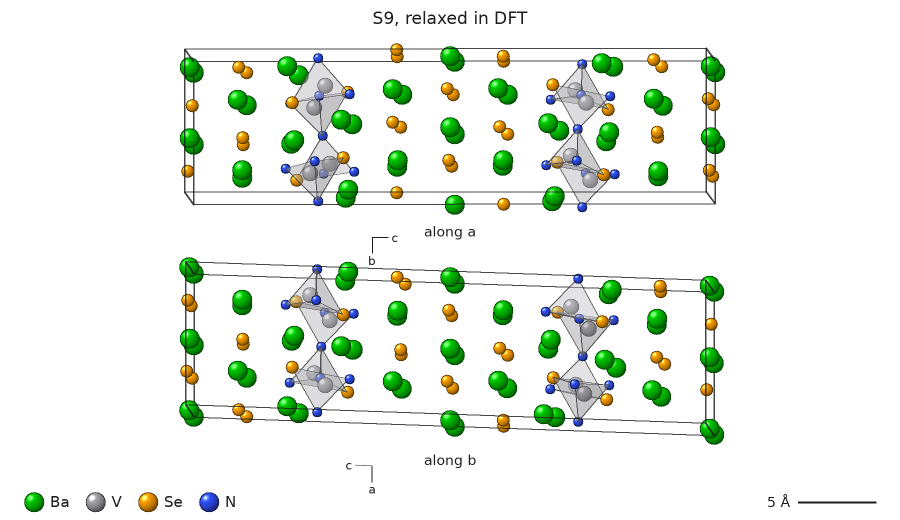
S9, relaxed in DFT, seen along a (above) and along b (below), with its conventional cell outlined. Polyhedra are drawn round V, and the bonds of Ba are left out.

Volume 29.67 Å³/atom. Energy +8.2 meV/atom above DFT's lowest, where the learned potential had +7.2 above its own lowest of these.
On the final k-mesh, 4×4×1, the largest force is 0.029 eV/Å.
The gap is 0.42 eV, and the smallest direct one 0.59 eV.
The valence top lies at k = (0.500, 0.250, 0.000) in the calculated cell's axes in the up spin, and is 83% V d, 5% N p and 4% Se p, 2-fold degenerate or nearly so. Its inverse masses along x, y and z, as a mean over those bands, are 0.33, 0.33 and 0.00 per electron mass.
The conduction bottom lies at k = (0.000, 0.000, 0.000) in the calculated cell's axes in the down spin, and is 63% Ba d, 19% V d, 10% Se d and 5% Se p. Its inverse masses along x, y and z are 1.98, 1.74 and 0.90 per electron mass.
The net moment's size is 4.00 μB for the 48 atoms, with N -0.14 to -0.09 and V 0.87 to 0.89 in the atoms' spheres.
The relaxation and the bands in r²SCAN+rVV10 took 11652 s on 16 CPU cores (AMD EPYC), not counting earlier runs of it.
The density of states per eV and atom, smeared by 0.1 eV, against the energy in eV from the valence top. An orbital's share counts only what lies in the atoms' spheres. Energies with no states are left out. Columns: total, N p, V d, Se p, Ba p, Ba d, up, down.
-4.8: 0.04 0.01 0.00 0.00 0.00 0.00 0.04 0.00
-4.6: 0.21 0.07 0.02 0.01 0.00 0.00 0.13 0.08
-4.4: 0.28 0.09 0.04 0.02 0.00 0.00 0.15 0.14
-4.2: 0.39 0.12 0.07 0.03 0.00 0.00 0.21 0.17
-4.0: 0.68 0.16 0.09 0.08 0.01 0.01 0.36 0.32
-3.8: 0.90 0.16 0.08 0.17 0.01 0.01 0.44 0.45
-3.6: 0.98 0.10 0.06 0.26 0.01 0.01 0.49 0.49
-3.4: 1.11 0.09 0.06 0.32 0.02 0.02 0.55 0.56
-3.2: 1.25 0.14 0.07 0.34 0.03 0.02 0.64 0.62
-3.0: 1.60 0.22 0.08 0.43 0.03 0.03 0.78 0.82
-2.8: 2.09 0.22 0.07 0.65 0.06 0.04 1.03 1.06
-2.6: 2.21 0.17 0.05 0.77 0.07 0.04 1.11 1.09
-2.4: 1.45 0.12 0.04 0.52 0.04 0.02 0.69 0.76
-2.2: 0.65 0.05 0.01 0.25 0.02 0.01 0.31 0.35
-2.0: 0.38 0.07 0.00 0.11 0.01 0.00 0.14 0.24
-1.8: 0.56 0.21 0.01 0.07 0.01 0.01 0.27 0.29
-1.6: 0.21 0.08 0.00 0.02 0.00 0.00 0.16 0.05
-1.4: 0.02 0.01 0.00 0.00 0.00 0.00 0.01 0.00
-0.4: 0.03 0.00 0.02 0.00 0.00 0.00 0.03 0.00
-0.2: 0.18 0.00 0.10 0.01 0.00 0.00 0.18 0.00
0.0: 0.19 0.01 0.10 0.01 0.00 0.00 0.19 0.00
0.2: 0.01 0.00 0.01 0.00 0.00 0.00 0.01 0.00
0.4: 0.03 0.00 0.00 0.00 0.00 0.00 0.02 0.02
0.6: 0.10 0.00 0.01 0.00 0.00 0.01 0.06 0.05
0.8: 0.15 0.00 0.02 0.00 0.00 0.02 0.07 0.08
1.0: 0.30 0.01 0.05 0.01 0.00 0.03 0.14 0.17
1.2: 0.47 0.01 0.09 0.01 0.00 0.05 0.22 0.25
1.4: 0.57 0.02 0.13 0.01 0.00 0.05 0.28 0.30
1.6: 0.58 0.03 0.12 0.01 0.00 0.05 0.33 0.25
1.8: 0.58 0.02 0.13 0.01 0.00 0.06 0.34 0.24
2.0: 0.66 0.03 0.15 0.02 0.00 0.06 0.36 0.30
2.2: 0.69 0.03 0.15 0.02 0.00 0.07 0.34 0.35
2.4: 0.73 0.03 0.15 0.02 0.00 0.07 0.32 0.41
2.6: 0.84 0.03 0.13 0.03 0.01 0.10 0.40 0.44
2.8: 0.89 0.03 0.10 0.03 0.01 0.11 0.44 0.45
3.0: 0.93 0.03 0.10 0.03 0.01 0.12 0.45 0.47
3.2: 0.89 0.03 0.10 0.03 0.01 0.12 0.40 0.48

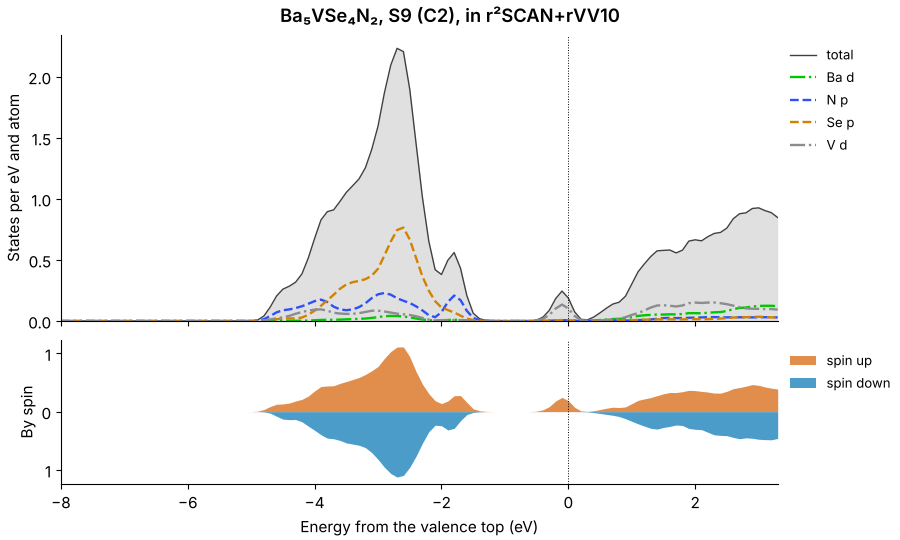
Density of states of S9, smeared by 0.1 eV. The gap on the k-mesh is 0.42 eV. The valence top has most weight on V d, and the conduction bottom on Ba d. No bands along a path were calculated for this cell of 48 atoms.
